# The electronic structure of TaVAu2O6, state by state

The nominal charges in TaVAu2O6 are Ta +5, V +5, Au +1 and O -2. A search with a learned interatomic potential found its low states, of which a few were chosen to stand for the rest. The states were relaxed in DFT (VASP 6.6.1, r²SCAN+rVV10, PAW, a cutoff of 600 eV, no spin-orbit coupling and no U), keeping their symmetry. They were picked by the potential's energies, as the lowest states of the close polymorphs and of some unlike ones, with samples of the orderings, so some low states are left out. The relaxations used a coarser k-mesh than the final energies and bands. A structure is given by its space group, its conventional cell in Å and degrees, and one atom of each site, with its Wyckoff position and fractional coordinates. Wave vectors and meshes refer to the primitive cell that was calculated, which isn't always the one printed. An atom's neighbours are those within 1.2 times the distance of its nearest, with each distance scaled by the two atoms' covalent radii, and any within the sum of those radii.

F1-1, one ordering of polymorph F1, has 20 atoms in the cell that was calculated.
Its relaxation, from the learned potential's structure, with the volume in Å³/atom, the pressure in GPa, the largest force in eV/Å and the energy in meV/atom above the last step's:
13.242 +0.96 0.518 +1.30
13.508 -0.51 0.497 +1.76
13.320 -0.01 0.080 +0.02
13.313 +0.06 0.011 0.00
Relaxed:
P-1; a 5.291, b 5.800, c 8.819, α 80.8, β 85.3, γ 89.9
Ta 2i 0.401 0.280 0.375
V 2i 0.025 0.796 0.304
Au 2i 0.744 0.378 0.993
Au 2i 0.757 0.876 0.989
O 2i 0.794 0.939 0.749
O 2i 0.342 0.682 0.777
O 1f 0.500 0.000 0.500
O 1h 0.500 0.500 0.500
O 2i 0.957 0.749 0.495
O 2i 0.199 0.555 0.247
O 2i 0.252 0.182 0.776
Ta has 6 O at 1.82–2.14 Å; V has 4 O at 1.67–1.79 Å; Au has 2 O at 2.01–2.09 Å.
By those neighbours, the Ta polyhedra share corners with one another and form chains; no two V share an anion; no two Au share an anion. All the bonds between cations and anions together form a three-dimensional network.

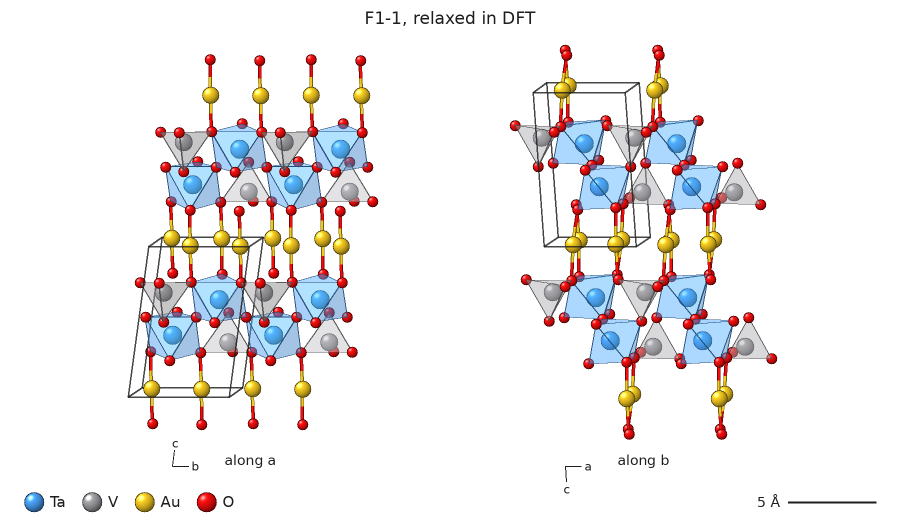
F1-1, relaxed in DFT, seen along a (left) and along b (right), with its conventional cell outlined. Polyhedra are drawn round Ta and V.

Volume 13.31 Å³/atom. Energy +1.8 meV/atom above DFT's lowest, where the learned potential had 0.0 above its own lowest of these.
On the final k-mesh, 5×4×3, the largest force is 0.022 eV/Å.
The gap is 1.04 eV, and the smallest direct one 1.17 eV.
The valence top lies at Y, and is, by the weights at the k-mesh's own edge, 68% Au d, 21% O p, 4% Au s and 4% V d. Its inverse masses along x, y and z are 0.98, 4.76 and 1.27 per electron mass.
The conduction bottom lies at 0.5 of the way from Γ to T_2, and is, by the weights at the k-mesh's own edge, 50% V d, 18% Ta d, 11% Au d, 11% O p and 4% Au s. Its inverse masses along x, y and z are 0.91, 0.81 and 0.82 per electron mass.
The relaxation and the bands in r²SCAN+rVV10 took 1571 s on 16 CPU cores (AMD EPYC).
In our DFT code, on that code's own k-mesh, r²SCAN without rVV10 gives a gap of 1.20 eV and the hybrid with 12.5% exact exchange 1.96 eV. That share is 1/ε∞, with ε∞ = 8.01 from r²SCAN's linear response for F2-1, since this one's own ε∞ wasn't calculated. Adding the shift gives 1.79 eV.
The bands nearest the valence top, in eV from it:
Γ: -2.03 -1.98 -1.84 -1.78 -1.34 -0.35 -0.35 -0.20 1.32 1.69 1.73 1.77 1.98 2.12 2.63 2.69
X: -2.43 -2.17 -2.05 -1.94 -1.86 -1.61 -0.47 -0.35 1.53 1.68 1.84 1.86 2.24 2.49 2.60 2.62
Y: -2.00 -1.83 -1.71 -1.70 -1.66 -1.55 -0.24 0.05 1.22 1.52 1.75 1.83 2.09 2.15 2.29 2.44
Z: -2.10 -1.78 -1.74 -1.68 -1.46 -0.40 -0.32 -0.22 1.40 1.48 1.63 1.73 1.88 2.12 2.68 2.75
R_2: -2.05 -1.92 -1.86 -1.78 -1.77 -1.73 -1.62 -1.59 1.21 1.38 1.41 1.83 2.18 2.22 2.53 2.59
T_2: -2.02 -1.78 -1.77 -1.70 -1.70 -1.47 -0.23 0.01 1.24 1.48 1.71 1.81 1.90 2.13 2.27 2.57
U_2: -2.17 -2.13 -2.11 -2.07 -1.84 -1.52 -0.42 -0.29 1.26 1.34 1.84 1.84 2.25 2.43 2.57 2.59
V_2: -1.99 -1.97 -1.92 -1.78 -1.69 -1.66 -1.60 -1.55 1.20 1.59 1.61 1.62 2.12 2.28 2.43 2.64
0.5 of the way from Γ to X: -2.21 -2.08 -2.01 -1.76 -1.54 -1.46 -0.39 -0.26 1.47 1.65 1.76 1.81 2.15 2.33 2.49 2.79
0.5 of the way from Y to Γ: -2.08 -1.99 -1.86 -1.84 -1.54 -1.40 -0.32 -0.14 1.23 1.53 1.70 1.79 2.07 2.25 2.47 2.62
0.5 of the way from Γ to Z: -2.04 -1.85 -1.79 -1.78 -1.39 -0.42 -0.31 -0.20 1.36 1.59 1.66 1.79 1.94 2.09 2.65 2.66
0.5 of the way from R_2 to Γ: -2.10 -2.07 -1.96 -1.78 -1.61 -1.51 -1.05 -0.32 1.31 1.34 1.70 1.78 2.32 2.35 2.41 2.77
0.5 of the way from Γ to T_2: -2.08 -2.01 -1.88 -1.82 -1.63 -1.41 -0.28 -0.20 1.09 1.59 1.69 1.81 2.21 2.28 2.38 2.65
0.5 of the way from U_2 to Γ: -2.15 -2.07 -1.93 -1.74 -1.56 -1.47 -0.36 -0.21 1.28 1.60 1.67 1.78 2.16 2.31 2.53 2.90
0.5 of the way from Γ to V_2: -2.14 -2.12 -1.85 -1.81 -1.61 -1.49 -1.05 -0.24 1.26 1.45 1.66 1.77 2.28 2.40 2.44 2.75
The density of states per eV and atom, smeared by 0.1 eV, against the energy in eV from the valence top. An orbital's share counts only what lies in the atoms' spheres. Energies with no states are left out. Columns: total, O p, V d, Ta d, Au d.
-7.8: 0.07 0.03 0.00 0.00 0.01
-7.6: 0.33 0.15 0.02 0.02 0.04
-7.4: 0.68 0.32 0.03 0.07 0.10
-7.2: 0.68 0.33 0.03 0.06 0.11
-7.0: 0.74 0.36 0.04 0.06 0.10
-6.8: 0.52 0.25 0.03 0.04 0.07
-6.6: 0.51 0.23 0.04 0.03 0.08
-6.4: 0.83 0.37 0.07 0.05 0.11
-6.2: 0.78 0.34 0.06 0.04 0.11
-6.0: 0.77 0.33 0.05 0.04 0.12
-5.8: 0.76 0.32 0.05 0.03 0.13
-5.6: 0.85 0.33 0.05 0.03 0.18
-5.4: 1.09 0.39 0.06 0.03 0.30
-5.2: 1.11 0.42 0.06 0.03 0.31
-5.0: 1.17 0.46 0.06 0.04 0.30
-4.8: 0.98 0.42 0.05 0.03 0.23
-4.6: 1.02 0.41 0.04 0.03 0.29
-4.4: 0.92 0.36 0.03 0.02 0.29
-4.2: 0.92 0.33 0.02 0.02 0.35
-4.0: 1.18 0.46 0.03 0.03 0.41
-3.8: 1.07 0.46 0.03 0.02 0.32
-3.6: 0.97 0.43 0.03 0.02 0.29
-3.4: 1.07 0.45 0.03 0.02 0.35
-3.2: 1.00 0.42 0.03 0.02 0.33
-3.0: 0.99 0.43 0.03 0.02 0.32
-2.8: 0.82 0.31 0.02 0.01 0.32
-2.6: 0.80 0.26 0.02 0.01 0.37
-2.4: 0.87 0.31 0.02 0.02 0.40
-2.2: 0.98 0.32 0.02 0.02 0.48
-2.0: 0.87 0.30 0.02 0.02 0.42
-1.8: 0.84 0.30 0.01 0.01 0.40
-1.6: 0.51 0.20 0.01 0.01 0.22
-1.4: 0.30 0.10 0.00 0.00 0.14
-1.2: 0.16 0.02 0.00 0.00 0.09
-1.0: 0.04 0.00 0.00 0.00 0.03
-0.8: 0.08 0.01 0.00 0.00 0.05
-0.6: 0.15 0.02 0.01 0.00 0.09
-0.4: 0.28 0.04 0.01 0.00 0.17
-0.2: 0.25 0.04 0.01 0.00 0.16
0.0: 0.05 0.01 0.00 0.00 0.03
1.0: 0.04 0.00 0.02 0.00 0.00
1.2: 0.29 0.04 0.14 0.02 0.02
1.4: 0.44 0.06 0.22 0.03 0.03
1.6: 0.62 0.10 0.35 0.03 0.03
1.8: 0.57 0.10 0.33 0.03 0.02
2.0: 0.23 0.03 0.08 0.04 0.02
2.2: 0.52 0.07 0.14 0.11 0.05
2.4: 0.60 0.09 0.18 0.12 0.05
2.6: 0.52 0.08 0.16 0.09 0.04
2.8: 0.46 0.08 0.15 0.06 0.04
3.0: 0.45 0.09 0.16 0.05 0.03
3.2: 0.68 0.14 0.26 0.07 0.04
3.4: 0.80 0.17 0.31 0.09 0.04
3.6: 0.57 0.12 0.16 0.12 0.03
3.8: 0.44 0.09 0.09 0.12 0.02
4.0: 0.38 0.08 0.08 0.10 0.02
4.2: 0.46 0.10 0.08 0.13 0.02
4.4: 0.30 0.07 0.05 0.08 0.02
4.6: 0.31 0.07 0.02 0.14 0.01
4.8: 0.43 0.09 0.02 0.22 0.01
5.0: 0.41 0.09 0.02 0.19 0.01
5.2: 0.34 0.08 0.03 0.13 0.01
5.4: 0.11 0.02 0.01 0.02 0.01
5.6: 0.06 0.01 0.00 0.00 0.00
5.8: 0.06 0.01 0.00 0.01 0.00
6.0: 0.13 0.01 0.00 0.02 0.01
6.2: 0.10 0.01 0.00 0.01 0.01
6.4: 0.17 0.02 0.00 0.04 0.01
6.6: 0.24 0.03 0.00 0.08 0.01
6.8: 0.19 0.02 0.00 0.06 0.01
7.0: 0.26 0.03 0.00 0.08 0.01

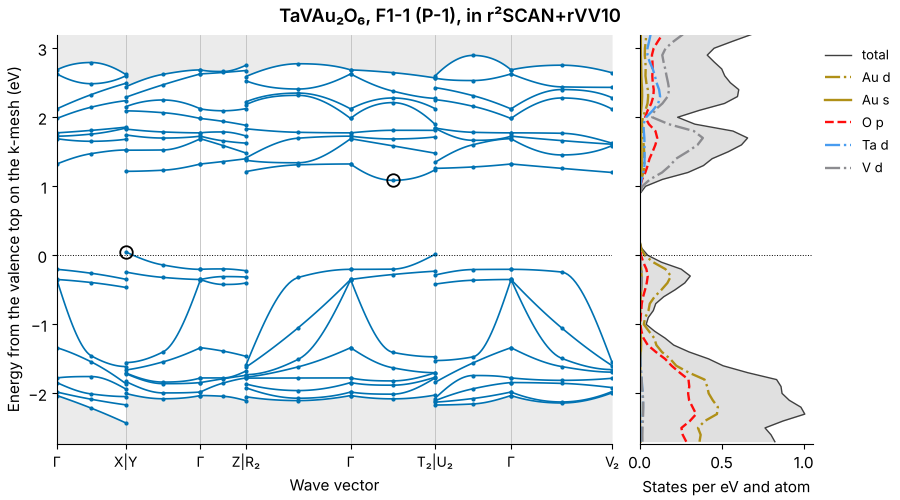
Bands and density of states of F1-1, in its cell of 20 atoms. The gap is 1.04 eV and indirect. The valence top lies at Y with most weight on Au d, and the conduction bottom between Γ and T₂ with most on V d. Dots are calculated levels and lines join them in order of energy; only 16 bands round the valence top were kept, and any others lie in the grey areas. Rings mark the band edges.

F1-SQS, a special quasirandom structure of polymorph F1, has 40 atoms in the cell that was calculated.
Its relaxation, from the learned potential's structure, with the volume in Å³/atom, the pressure in GPa, the largest force in eV/Å and the energy in meV/atom above the last step's:
13.144 +1.04 2.137 +10.05
13.408 -0.38 2.142 +10.94
13.136 +0.52 0.551 +1.33
13.175 +0.06 0.237 +0.61
13.181 -0.17 0.270 +0.33
13.171 +0.06 0.119 +0.07
13.174 +0.05 0.063 +0.03
13.184 -0.08 0.044 0.00
13.174 -0.05 0.039 0.00
Relaxed:
P1; a 7.816, b 7.825, c 9.721, α 73.1, β 67.9, γ 85.0
Ta 0.375 0.961 0.380
Ta 0.960 0.931 0.305
Ta 0.628 0.031 0.629
Ta 0.468 0.439 0.309
V 0.117 0.530 0.614
V 0.534 0.562 0.693
V 0.040 0.068 0.694
V 0.881 0.461 0.377
Au 0.317 0.060 0.005
Au 0.556 0.311 0.010
Au 0.185 0.440 0.003
Au 0.948 0.193 0.981
Au 0.827 0.555 0.995
Au 0.056 0.807 0.011
Au 0.688 0.938 0.999
Au 0.448 0.692 0.983
O 0.449 0.230 0.250
O 0.564 0.886 0.233
O 0.503 0.007 0.500
O 0.241 0.740 0.503
O 0.146 0.099 0.504
O 0.337 0.403 0.514
O 0.051 0.265 0.745
O 0.298 0.504 0.758
O 0.211 0.000 0.245
O 0.349 0.619 0.216
O 0.955 0.591 0.760
O 0.146 0.897 0.777
O 0.949 0.720 0.251
O 0.053 0.393 0.244
O 0.998 0.505 0.499
O 0.757 0.260 0.497
O 0.643 0.595 0.504
O 0.848 0.898 0.512
O 0.550 0.764 0.746
O 0.800 0.006 0.757
O 0.724 0.497 0.243
O 0.847 0.120 0.215
O 0.440 0.104 0.777
O 0.648 0.396 0.777
Ta has 4 or 6 O at 1.81–2.15 Å, not counting any longer bonds; V has 4 to 6 O at 1.65–2.18 Å, not counting any longer bonds; Au has 2 O at 1.99–2.15 Å.
By those neighbours, the Ta polyhedra share corners with one another and form chains; the V polyhedra share corners with one another and form isolated groups; no two Au share an anion. All the bonds between cations and anions together form a three-dimensional network.

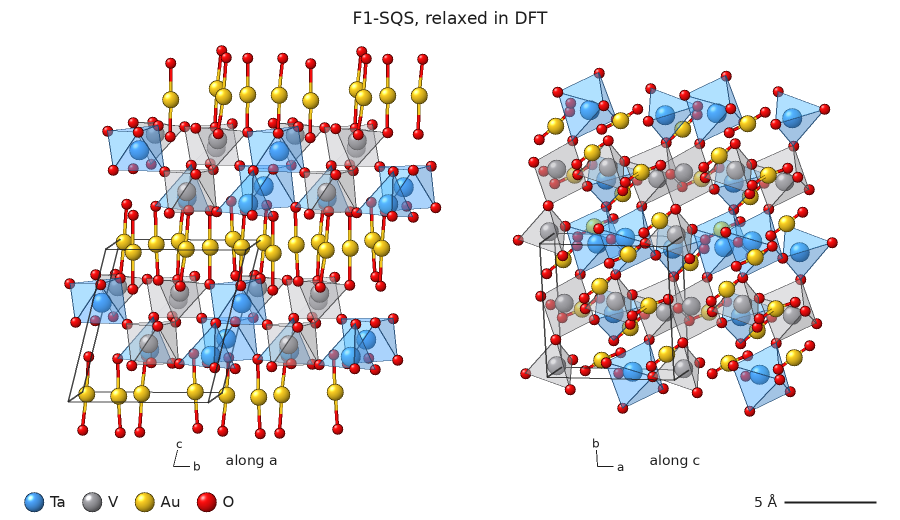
F1-SQS, relaxed in DFT, seen along a (left) and along c (right), with its conventional cell outlined. Polyhedra are drawn round Ta and V.

Volume 13.17 Å³/atom. Energy +77.1 meV/atom above DFT's lowest, where the learned potential had +71.7 above its own lowest of these.
On the final k-mesh, 3×3×3, the largest force is 0.068 eV/Å.
The gap is 0.29 eV, and the smallest direct one 0.30 eV.
The valence top lies at k = (-0.333, 0.333, 0.000) in the calculated cell's axes, and is, by the weights at the k-mesh's own edge, 67% Au d, 20% O p, 4% V d and 4% Au s. Its inverse masses along x, y and z are 1.59, 2.02 and 0.84 per electron mass.
The conduction bottom lies at k = (-0.333, 0.333, 0.333) in the calculated cell's axes, and is, by the weights at the k-mesh's own edge, 74% V d, 10% O p, 9% Ta d and 4% Au d. Its inverse masses along x, y and z are 0.78, 0.59 and 0.09 per electron mass.
The relaxation and the bands in r²SCAN+rVV10 took 10650 s on 16 CPU cores (AMD EPYC).
In our DFT code, on that code's own k-mesh, r²SCAN without rVV10 gives a gap of 0.28 eV and the hybrid with 12.5% exact exchange 0.93 eV. That share is 1/ε∞, with ε∞ = 8.01 from r²SCAN's linear response for F2-1, since this one's own ε∞ wasn't calculated. Adding the shift gives 0.94 eV.
The density of states per eV and atom, smeared by 0.1 eV, against the energy in eV from the valence top. An orbital's share counts only what lies in the atoms' spheres. Energies with no states are left out. Columns: total, O p, V d, Ta d, Au d.
-7.8: 0.08 0.04 0.00 0.01 0.01
-7.6: 0.26 0.12 0.01 0.02 0.03
-7.4: 0.41 0.19 0.02 0.03 0.06
-7.2: 0.59 0.28 0.03 0.05 0.09
-7.0: 0.71 0.33 0.04 0.05 0.12
-6.8: 0.59 0.28 0.03 0.05 0.09
-6.6: 0.57 0.26 0.03 0.05 0.09
-6.4: 0.73 0.32 0.06 0.05 0.11
-6.2: 0.79 0.33 0.05 0.05 0.13
-6.0: 0.78 0.32 0.05 0.04 0.13
-5.8: 0.74 0.31 0.05 0.04 0.12
-5.6: 0.92 0.35 0.05 0.04 0.20
-5.4: 1.09 0.38 0.05 0.04 0.30
-5.2: 1.07 0.40 0.05 0.04 0.28
-5.0: 1.05 0.42 0.05 0.04 0.27
-4.8: 1.08 0.43 0.05 0.04 0.30
-4.6: 0.95 0.38 0.04 0.03 0.27
-4.4: 0.92 0.36 0.04 0.03 0.27
-4.2: 0.98 0.36 0.04 0.02 0.35
-4.0: 1.01 0.38 0.04 0.02 0.35
-3.8: 1.02 0.41 0.03 0.02 0.33
-3.6: 1.03 0.41 0.03 0.02 0.34
-3.4: 1.03 0.42 0.03 0.02 0.34
-3.2: 0.97 0.40 0.03 0.02 0.33
-3.0: 0.91 0.38 0.03 0.02 0.30
-2.8: 0.96 0.40 0.03 0.02 0.33
-2.6: 0.96 0.39 0.03 0.02 0.35
-2.4: 0.89 0.32 0.02 0.02 0.38
-2.2: 0.97 0.34 0.02 0.02 0.44
-2.0: 1.01 0.37 0.02 0.02 0.44
-1.8: 0.93 0.35 0.02 0.02 0.42
-1.6: 0.53 0.22 0.01 0.01 0.22
-1.4: 0.33 0.15 0.00 0.00 0.12
-1.2: 0.15 0.04 0.00 0.00 0.08
-1.0: 0.10 0.01 0.00 0.00 0.06
-0.8: 0.09 0.01 0.00 0.00 0.06
-0.6: 0.19 0.03 0.01 0.00 0.12
-0.4: 0.26 0.04 0.01 0.00 0.16
-0.2: 0.26 0.04 0.01 0.00 0.15
0.0: 0.09 0.02 0.00 0.00 0.05
0.2: 0.06 0.01 0.03 0.00 0.00
0.4: 0.18 0.02 0.12 0.01 0.00
0.6: 0.03 0.00 0.02 0.00 0.00
0.8: 0.12 0.02 0.07 0.00 0.01
1.0: 0.25 0.04 0.14 0.01 0.01
1.2: 0.35 0.06 0.21 0.02 0.01
1.4: 0.30 0.05 0.17 0.01 0.01
1.6: 0.42 0.07 0.22 0.02 0.03
1.8: 0.44 0.07 0.24 0.01 0.03
2.0: 0.41 0.07 0.21 0.02 0.03
2.2: 0.35 0.05 0.14 0.03 0.03
2.4: 0.43 0.07 0.13 0.05 0.05
2.6: 0.42 0.07 0.12 0.06 0.04
2.8: 0.42 0.07 0.11 0.08 0.04
3.0: 0.40 0.07 0.10 0.07 0.03
3.2: 0.46 0.08 0.15 0.07 0.03
3.4: 0.52 0.10 0.17 0.09 0.02
3.6: 0.48 0.09 0.14 0.11 0.02
3.8: 0.49 0.09 0.12 0.13 0.02
4.0: 0.52 0.10 0.11 0.16 0.02
4.2: 0.54 0.11 0.10 0.18 0.02
4.4: 0.52 0.11 0.10 0.17 0.02
4.6: 0.49 0.11 0.09 0.14 0.02
4.8: 0.42 0.09 0.07 0.13 0.02
5.0: 0.34 0.08 0.05 0.11 0.02
5.2: 0.11 0.02 0.01 0.03 0.01
5.4: 0.20 0.03 0.01 0.07 0.01
5.6: 0.42 0.08 0.01 0.15 0.01
5.8: 0.40 0.08 0.01 0.15 0.01
6.0: 0.31 0.06 0.01 0.09 0.01

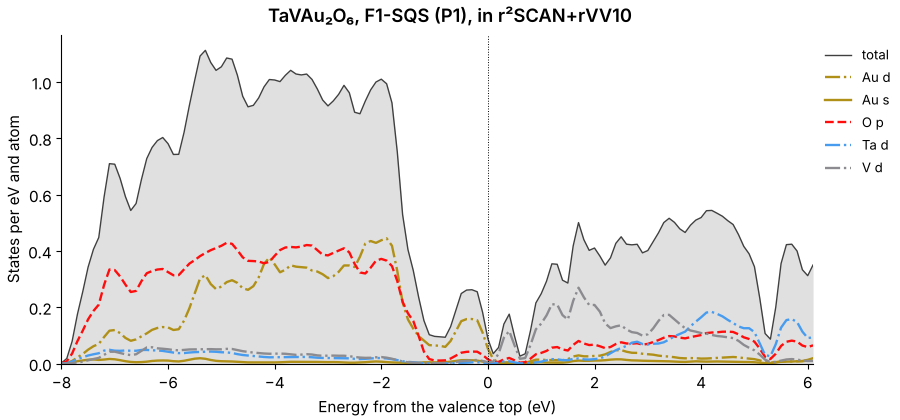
Density of states of F1-SQS, smeared by 0.1 eV. The gap on the k-mesh is 0.29 eV. The valence top has most weight on Au d, and the conduction bottom on V d. No bands along a path were calculated for this cell of 40 atoms.

F2-1, one ordering of polymorph F2, has 20 atoms in the cell that was calculated.
Its relaxation, from the learned potential's structure, with the volume in Å³/atom, the pressure in GPa, the largest force in eV/Å and the energy in meV/atom above the last step's:
13.232 +0.94 0.554 +1.52
13.320 +0.03 0.106 +0.02
13.319 +0.12 0.026 -0.01
13.332 -0.21 0.014 0.00
13.322 -0.04 0.019 0.00
Relaxed:
C2/m; a 17.772, b 5.788, c 5.305, α 90.0, β 102.5, γ 90.0
Ta 4i 0.812 0.500 0.165
V 4i 0.847 0.000 0.564
Au 2b 0.000 0.500 0.000
Au 2a 0.000 0.000 0.000
Au 4h 0.000 0.253 0.500
O 8j 0.623 0.753 0.578
O 4i 0.612 0.000 0.016
O 4e 0.750 0.750 0.000
O 4i 0.751 0.000 0.538
O 4i 0.615 0.500 0.119
Ta has 6 O at 1.81–2.14 Å; V has 4 O at 1.67–1.79 Å; Au has 2 O at 1.98–2.13 Å.
By those neighbours, the Ta polyhedra share corners with one another and form chains; no two V share an anion; no two Au share an anion. All the bonds between cations and anions together form a three-dimensional network.

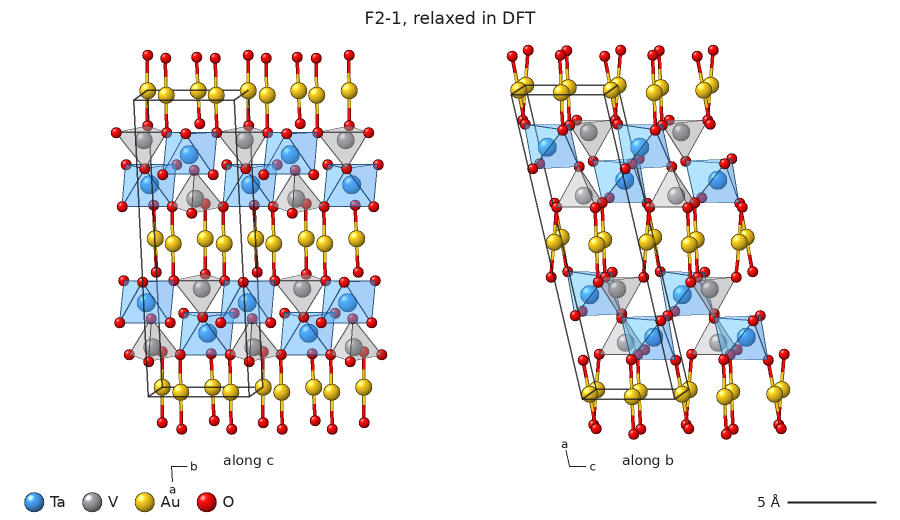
F2-1, relaxed in DFT, seen along c (left) and along b (right), with its conventional cell outlined. Polyhedra are drawn round Ta and V.

Volume 13.32 Å³/atom. Energy 0.0 meV/atom above DFT's lowest, where the learned potential had +0.9 above its own lowest of these.
On the final k-mesh, 5×4×3, the largest force is 0.022 eV/Å.
The gap is 0.83 eV, and direct.
The valence top lies at M_2, and is, by the weights at the k-mesh's own edge, 65% Au d, 16% O p, 9% V d and 4% Au s. Its inverse masses along x, y and z are 1.33, 4.98 and 1.48 per electron mass.
The conduction bottom lies at M_2, and is, by the weights at the k-mesh's own edge, 32% V d, 27% Ta d, 15% Au d, 12% O p and 7% Au s. Its inverse masses along x, y and z are 1.52, 0.99 and 0.61 per electron mass.
The relaxation and the bands in r²SCAN+rVV10 took 2661 s on 16 CPU cores (AMD EPYC).
In our DFT code, on that code's own k-mesh, r²SCAN without rVV10 gives a gap of 1.06 eV and the hybrid with 12.5% exact exchange 1.76 eV. That share is 1/ε∞, with ε∞ = 8.01 from r²SCAN's linear response for this state. Adding the shift gives 1.53 eV.
The bands nearest the valence top, in eV from it:
Γ: -2.33 -1.98 -1.96 -1.90 -1.49 -0.65 -0.55 -0.34 1.32 1.52 1.58 1.66 1.87 2.17 2.22 2.62
C: -2.56 -2.46 -2.27 -2.01 -1.64 -1.62 -0.63 -0.50 1.14 1.63 1.70 1.75 2.10 2.43 2.49 2.64
C_2: -2.56 -2.46 -2.27 -2.01 -1.64 -1.62 -0.63 -0.50 1.14 1.63 1.70 1.75 2.10 2.43 2.49 2.64
Y_2: -2.17 -1.94 -1.86 -1.60 -1.26 -0.53 -0.46 -0.19 1.27 1.40 1.56 1.79 1.93 1.96 2.27 2.35
M_2: -2.28 -1.85 -1.81 -1.76 -1.67 -1.37 -0.30 0.11 0.94 1.27 1.57 1.60 1.77 2.13 2.27 2.31
D: -2.28 -1.97 -1.90 -1.90 -1.80 -1.79 -1.70 -1.61 1.08 1.25 1.45 1.59 1.91 2.29 2.34 2.39
D_2: -2.28 -1.97 -1.90 -1.90 -1.80 -1.79 -1.70 -1.61 1.08 1.25 1.45 1.59 1.91 2.29 2.34 2.39
A: -2.15 -2.13 -1.84 -1.83 -1.83 -1.79 -0.48 -0.18 1.38 1.39 1.61 1.77 1.77 1.99 2.07 2.87
L_2: -2.26 -1.99 -1.94 -1.86 -1.84 -1.82 -1.76 -1.54 1.14 1.29 1.31 1.63 2.02 2.03 2.45 2.49
V_2: -2.45 -2.44 -2.26 -2.03 -1.84 -1.53 -0.64 -0.51 1.30 1.37 1.76 1.79 2.10 2.44 2.50 2.56
0.1 of the way from Γ to C: -2.33 -2.02 -1.93 -1.92 -1.50 -0.71 -0.55 -0.35 1.30 1.52 1.59 1.67 1.88 2.20 2.23 2.60
0.2 of the way from Γ to C: -2.32 -2.08 -2.01 -1.88 -1.52 -0.89 -0.55 -0.38 1.27 1.53 1.61 1.68 1.89 2.24 2.28 2.56
0.3 of the way from Γ to C: -2.30 -2.14 -2.13 -1.84 -1.54 -1.16 -0.56 -0.41 1.22 1.57 1.64 1.70 1.91 2.25 2.41 2.52
0.4 of the way from Γ to C: -2.28 -2.27 -2.21 -1.80 -1.58 -1.49 -0.58 -0.43 1.18 1.62 1.66 1.72 1.93 2.28 2.48 2.55
0.5 of the way from Γ to C: -2.31 -2.27 -2.23 -1.84 -1.76 -1.61 -0.61 -0.45 1.14 1.66 1.69 1.74 1.95 2.32 2.45 2.67
0.6 of the way from Γ to C: -2.34 -2.29 -2.19 -2.17 -1.73 -1.65 -0.64 -0.46 1.12 1.68 1.70 1.76 1.98 2.37 2.42 2.73
0.7 of the way from Γ to C: -2.48 -2.38 -2.28 -2.14 -1.69 -1.67 -0.65 -0.48 1.11 1.69 1.71 1.78 2.02 2.42 2.42 2.70
0.8 of the way from Γ to C: -2.53 -2.42 -2.28 -2.09 -1.68 -1.67 -0.65 -0.49 1.11 1.68 1.71 1.78 2.05 2.42 2.49 2.63
0.9 of the way from Γ to C: -2.54 -2.45 -2.27 -2.05 -1.67 -1.64 -0.65 -0.50 1.12 1.66 1.71 1.77 2.08 2.43 2.56 2.56
0.1 of the way from C_2 to Y_2: -2.57 -2.45 -2.27 -1.99 -1.61 -1.60 -0.62 -0.49 1.16 1.61 1.68 1.74 2.10 2.42 2.45 2.72
0.2 of the way from C_2 to Y_2: -2.43 -2.34 -2.27 -1.97 -1.60 -1.55 -0.60 -0.47 1.19 1.59 1.64 1.73 2.11 2.39 2.40 2.74
0.3 of the way from C_2 to Y_2: -2.40 -2.27 -2.06 -1.96 -1.59 -1.50 -0.58 -0.45 1.21 1.57 1.59 1.73 2.11 2.34 2.36 2.71
0.4 of the way from C_2 to Y_2: -2.37 -2.26 -1.94 -1.77 -1.57 -1.45 -0.56 -0.41 1.24 1.53 1.56 1.74 2.11 2.27 2.32 2.69
0.5 of the way from C_2 to Y_2: -2.29 -2.25 -1.93 -1.61 -1.43 -1.40 -0.53 -0.37 1.27 1.47 1.55 1.75 2.10 2.20 2.28 2.65
0.6 of the way from C_2 to Y_2: -2.23 -2.17 -1.91 -1.59 -1.35 -1.15 -0.51 -0.33 1.30 1.41 1.54 1.76 2.07 2.12 2.26 2.60
0.7 of the way from C_2 to Y_2: -2.21 -2.07 -1.90 -1.59 -1.32 -0.90 -0.49 -0.28 1.33 1.36 1.55 1.77 2.03 2.05 2.26 2.51
0.8 of the way from C_2 to Y_2: -2.19 -1.99 -1.88 -1.59 -1.29 -0.70 -0.47 -0.24 1.31 1.37 1.55 1.78 1.99 2.00 2.26 2.43
0.9 of the way from C_2 to Y_2: -2.18 -1.95 -1.86 -1.60 -1.27 -0.57 -0.46 -0.20 1.28 1.39 1.56 1.79 1.94 1.97 2.27 2.37
0.1 of the way from Y_2 to Γ: -2.16 -1.94 -1.86 -1.60 -1.27 -0.53 -0.46 -0.20 1.27 1.41 1.56 1.78 1.90 1.99 2.29 2.35
0.2 of the way from Y_2 to Γ: -2.14 -1.95 -1.87 -1.63 -1.29 -0.54 -0.47 -0.21 1.28 1.42 1.56 1.76 1.87 2.03 2.35 2.35
0.3 of the way from Y_2 to Γ: -2.11 -1.96 -1.88 -1.66 -1.31 -0.55 -0.48 -0.22 1.28 1.45 1.57 1.73 1.83 2.07 2.35 2.42
0.4 of the way from Y_2 to Γ: -2.08 -1.99 -1.88 -1.71 -1.34 -0.57 -0.49 -0.24 1.28 1.48 1.56 1.70 1.81 2.11 2.35 2.52
0.5 of the way from Y_2 to Γ: -2.06 -2.02 -1.89 -1.76 -1.38 -0.59 -0.50 -0.27 1.29 1.51 1.56 1.68 1.79 2.14 2.33 2.62
0.6 of the way from Y_2 to Γ: -2.09 -2.02 -1.89 -1.82 -1.42 -0.60 -0.52 -0.29 1.30 1.54 1.55 1.67 1.79 2.17 2.31 2.62
0.7 of the way from Y_2 to Γ: -2.15 -2.00 -1.89 -1.87 -1.45 -0.62 -0.53 -0.31 1.30 1.54 1.57 1.66 1.80 2.19 2.27 2.62
0.8 of the way from Y_2 to Γ: -2.22 -1.99 -1.92 -1.90 -1.47 -0.63 -0.54 -0.33 1.31 1.53 1.58 1.66 1.83 2.21 2.23 2.62
0.9 of the way from Y_2 to Γ: -2.29 -1.98 -1.95 -1.90 -1.49 -0.64 -0.55 -0.34 1.31 1.52 1.58 1.66 1.86 2.19 2.22 2.62
0.1 of the way from Γ to M_2: -2.30 -1.98 -1.95 -1.91 -1.49 -0.64 -0.60 -0.35 1.28 1.52 1.60 1.66 1.84 2.19 2.24 2.62
0.2 of the way from Γ to M_2: -2.26 -1.98 -1.92 -1.92 -1.49 -0.77 -0.62 -0.35 1.20 1.54 1.60 1.67 1.79 2.21 2.31 2.61
0.3 of the way from Γ to M_2: -2.22 -2.02 -1.90 -1.89 -1.49 -1.05 -0.58 -0.32 1.12 1.56 1.59 1.68 1.73 2.21 2.37 2.61
0.4 of the way from Γ to M_2: -2.21 -2.10 -1.86 -1.84 -1.48 -1.39 -0.54 -0.26 1.07 1.54 1.58 1.69 1.69 2.22 2.37 2.63
0.5 of the way from Γ to M_2: -2.21 -2.19 -1.83 -1.80 -1.77 -1.46 -0.49 -0.20 1.02 1.48 1.60 1.67 1.71 2.22 2.33 2.62
0.6 of the way from Γ to M_2: -2.26 -2.18 -2.13 -1.80 -1.76 -1.44 -0.44 -0.12 0.99 1.41 1.62 1.65 1.73 2.21 2.29 2.51
0.7 of the way from Γ to M_2: -2.24 -2.11 -2.05 -1.77 -1.73 -1.42 -0.39 -0.04 0.97 1.35 1.63 1.63 1.75 2.19 2.28 2.42
0.8 of the way from Γ to M_2: -2.26 -1.97 -1.92 -1.76 -1.70 -1.39 -0.35 0.03 0.95 1.31 1.60 1.62 1.76 2.16 2.27 2.36
0.9 of the way from Γ to M_2: -2.28 -1.88 -1.84 -1.76 -1.68 -1.37 -0.31 0.09 0.94 1.28 1.58 1.61 1.77 2.14 2.27 2.32
0.1 of the way from M_2 to D: -2.28 -1.86 -1.82 -1.76 -1.67 -1.37 -0.35 0.05 0.95 1.25 1.55 1.61 1.77 2.14 2.27 2.33
0.2 of the way from M_2 to D: -2.27 -1.89 -1.86 -1.77 -1.67 -1.38 -0.47 -0.10 0.98 1.22 1.52 1.61 1.78 2.17 2.27 2.35
0.3 of the way from M_2 to D: -2.27 -1.94 -1.93 -1.78 -1.67 -1.40 -0.66 -0.32 1.01 1.20 1.48 1.62 1.82 2.20 2.26 2.36
0.4 of the way from M_2 to D: -2.27 -2.03 -2.02 -1.80 -1.68 -1.43 -0.88 -0.58 1.05 1.19 1.44 1.62 1.86 2.20 2.29 2.34
0.5 of the way from M_2 to D: -2.27 -2.18 -2.14 -1.82 -1.68 -1.46 -1.09 -0.86 1.08 1.19 1.42 1.62 1.91 2.17 2.33 2.33
0.6 of the way from M_2 to D: -2.29 -2.28 -2.23 -1.85 -1.69 -1.49 -1.28 -1.10 1.09 1.20 1.42 1.62 1.96 2.14 2.31 2.38
0.7 of the way from M_2 to D: -2.29 -2.20 -2.18 -1.88 -1.70 -1.53 -1.44 -1.32 1.09 1.21 1.43 1.61 1.97 2.15 2.30 2.43
0.8 of the way from M_2 to D: -2.29 -2.11 -2.08 -1.90 -1.71 -1.61 -1.53 -1.49 1.09 1.22 1.44 1.61 1.96 2.19 2.30 2.45
0.9 of the way from M_2 to D: -2.29 -2.02 -1.99 -1.92 -1.74 -1.71 -1.63 -1.58 1.08 1.24 1.45 1.60 1.93 2.26 2.30 2.41
0.1 of the way from D_2 to A: -2.28 -2.00 -1.93 -1.89 -1.83 -1.80 -1.67 -1.64 1.09 1.25 1.44 1.58 1.89 2.28 2.39 2.42
0.2 of the way from D_2 to A: -2.28 -2.07 -2.04 -1.91 -1.85 -1.74 -1.63 -1.56 1.10 1.25 1.43 1.57 1.87 2.26 2.41 2.49
0.3 of the way from D_2 to A: -2.27 -2.16 -2.15 -1.91 -1.88 -1.74 -1.54 -1.41 1.12 1.25 1.43 1.57 1.86 2.23 2.45 2.54
0.4 of the way from D_2 to A: -2.27 -2.23 -2.23 -1.91 -1.90 -1.76 -1.41 -1.22 1.16 1.25 1.42 1.58 1.86 2.20 2.49 2.53
0.5 of the way from D_2 to A: -2.28 -2.23 -2.17 -1.94 -1.89 -1.78 -1.24 -1.00 1.21 1.25 1.41 1.59 1.87 2.17 2.46 2.53
0.6 of the way from D_2 to A: -2.23 -2.09 -2.07 -1.96 -1.87 -1.80 -1.04 -0.76 1.26 1.27 1.41 1.60 1.88 2.13 2.37 2.57
0.7 of the way from D_2 to A: -2.19 -2.08 -1.94 -1.92 -1.86 -1.81 -0.83 -0.53 1.29 1.34 1.42 1.61 1.89 2.10 2.25 2.62
0.8 of the way from D_2 to A: -2.17 -2.10 -1.88 -1.87 -1.85 -1.81 -0.65 -0.34 1.33 1.37 1.51 1.61 1.90 2.08 2.13 2.69
0.9 of the way from D_2 to A: -2.15 -2.12 -1.84 -1.84 -1.83 -1.80 -0.53 -0.22 1.37 1.38 1.61 1.64 1.87 2.02 2.07 2.78
0.1 of the way from A to Γ: -2.16 -2.12 -1.86 -1.85 -1.84 -1.79 -0.49 -0.20 1.33 1.41 1.60 1.77 1.80 2.00 2.09 2.85
0.2 of the way from A to Γ: -2.19 -2.11 -1.95 -1.92 -1.84 -1.76 -0.51 -0.22 1.26 1.41 1.58 1.77 1.85 2.06 2.12 2.80
0.3 of the way from A to Γ: -2.23 -2.12 -2.04 -2.04 -1.85 -1.72 -0.53 -0.26 1.20 1.41 1.56 1.76 1.86 2.14 2.19 2.73
0.4 of the way from A to Γ: -2.27 -2.17 -2.07 -1.98 -1.86 -1.68 -0.55 -0.30 1.15 1.42 1.54 1.75 1.85 2.18 2.33 2.67
0.5 of the way from A to Γ: -2.28 -2.20 -2.03 -1.88 -1.66 -1.63 -0.57 -0.33 1.11 1.44 1.53 1.73 1.83 2.20 2.44 2.62
0.6 of the way from A to Γ: -2.32 -2.10 -2.00 -1.90 -1.58 -1.30 -0.60 -0.35 1.09 1.47 1.52 1.71 1.81 2.22 2.50 2.58
0.7 of the way from A to Γ: -2.33 -2.03 -1.99 -1.92 -1.55 -0.97 -0.62 -0.37 1.12 1.51 1.52 1.69 1.79 2.22 2.48 2.59
0.8 of the way from A to Γ: -2.33 -1.98 -1.97 -1.92 -1.52 -0.72 -0.63 -0.38 1.19 1.52 1.56 1.68 1.79 2.22 2.38 2.61
0.9 of the way from A to Γ: -2.33 -1.98 -1.97 -1.91 -1.50 -0.64 -0.58 -0.36 1.27 1.52 1.58 1.67 1.83 2.21 2.26 2.62
0.1 of the way from L_2 to Γ: -2.26 -2.15 -2.01 -1.98 -1.92 -1.70 -1.56 -1.42 1.14 1.30 1.33 1.63 2.00 2.08 2.44 2.49
0.2 of the way from L_2 to Γ: -2.35 -2.27 -2.17 -1.98 -1.91 -1.59 -1.53 -1.08 1.13 1.34 1.37 1.63 1.99 2.15 2.40 2.53
0.3 of the way from L_2 to Γ: -2.38 -2.30 -2.26 -1.97 -1.90 -1.58 -1.42 -0.81 1.13 1.40 1.41 1.64 1.98 2.23 2.37 2.56
0.4 of the way from L_2 to Γ: -2.39 -2.29 -2.06 -1.96 -1.89 -1.58 -1.30 -0.62 1.14 1.43 1.50 1.65 1.96 2.29 2.35 2.59
0.5 of the way from L_2 to Γ: -2.37 -2.30 -1.98 -1.87 -1.75 -1.55 -1.18 -0.51 1.14 1.42 1.59 1.66 1.91 2.30 2.35 2.61
0.6 of the way from L_2 to Γ: -2.35 -2.30 -2.00 -1.85 -1.61 -1.34 -1.04 -0.45 1.15 1.42 1.64 1.68 1.86 2.28 2.39 2.61
0.7 of the way from L_2 to Γ: -2.33 -2.24 -2.02 -1.86 -1.56 -1.06 -0.88 -0.42 1.17 1.44 1.63 1.69 1.83 2.25 2.45 2.55
0.8 of the way from L_2 to Γ: -2.32 -2.06 -2.02 -1.88 -1.53 -0.84 -0.71 -0.39 1.21 1.49 1.61 1.68 1.82 2.23 2.39 2.56
0.9 of the way from L_2 to Γ: -2.33 -2.01 -1.94 -1.92 -1.50 -0.70 -0.59 -0.36 1.27 1.52 1.59 1.67 1.84 2.21 2.26 2.60
0.1 of the way from Γ to V_2: -2.32 -2.02 -1.93 -1.92 -1.50 -0.70 -0.55 -0.35 1.31 1.52 1.59 1.67 1.87 2.20 2.23 2.61
0.2 of the way from Γ to V_2: -2.29 -2.06 -1.99 -1.88 -1.51 -0.85 -0.54 -0.37 1.28 1.53 1.61 1.68 1.88 2.23 2.28 2.57
0.3 of the way from Γ to V_2: -2.27 -2.12 -2.09 -1.84 -1.52 -1.07 -0.55 -0.39 1.25 1.55 1.62 1.69 1.89 2.24 2.40 2.53
0.4 of the way from Γ to V_2: -2.25 -2.21 -2.17 -1.80 -1.54 -1.35 -0.56 -0.42 1.22 1.58 1.62 1.71 1.92 2.26 2.49 2.54
0.5 of the way from Γ to V_2: -2.29 -2.26 -2.19 -1.77 -1.65 -1.56 -0.59 -0.44 1.20 1.59 1.62 1.74 1.96 2.29 2.46 2.69
0.6 of the way from Γ to V_2: -2.32 -2.28 -2.18 -1.95 -1.76 -1.56 -0.61 -0.46 1.20 1.55 1.66 1.76 2.01 2.33 2.44 2.77
0.7 of the way from Γ to V_2: -2.37 -2.29 -2.27 -2.09 -1.77 -1.56 -0.63 -0.47 1.22 1.50 1.70 1.78 2.05 2.37 2.43 2.74
0.8 of the way from Γ to V_2: -2.43 -2.41 -2.26 -2.07 -1.80 -1.54 -0.64 -0.49 1.24 1.45 1.73 1.79 2.08 2.41 2.43 2.67
0.9 of the way from Γ to V_2: -2.45 -2.44 -2.26 -2.04 -1.82 -1.53 -0.64 -0.51 1.27 1.40 1.75 1.79 2.10 2.43 2.47 2.61
The density of states per eV and atom, smeared by 0.1 eV, against the energy in eV from the valence top. An orbital's share counts only what lies in the atoms' spheres. Energies with no states are left out. Columns: total, O p, V d, Ta d, Au d.
-8.0: 0.02 0.01 0.00 0.00 0.00
-7.8: 0.22 0.10 0.01 0.02 0.03
-7.6: 0.54 0.25 0.02 0.05 0.09
-7.4: 0.55 0.26 0.03 0.05 0.09
-7.2: 0.70 0.34 0.03 0.06 0.10
-7.0: 0.56 0.27 0.03 0.05 0.07
-6.8: 0.45 0.21 0.03 0.03 0.05
-6.6: 0.69 0.31 0.05 0.04 0.10
-6.4: 0.99 0.43 0.08 0.05 0.15
-6.2: 0.79 0.34 0.06 0.04 0.12
-6.0: 0.83 0.35 0.06 0.04 0.13
-5.8: 0.78 0.33 0.05 0.03 0.14
-5.6: 0.82 0.29 0.04 0.03 0.23
-5.4: 1.12 0.39 0.06 0.03 0.33
-5.2: 1.20 0.47 0.07 0.03 0.31
-5.0: 1.21 0.54 0.07 0.04 0.25
-4.8: 0.92 0.38 0.05 0.03 0.24
-4.6: 0.93 0.36 0.03 0.02 0.29
-4.4: 0.94 0.34 0.03 0.02 0.35
-4.2: 1.13 0.41 0.03 0.02 0.43
-4.0: 0.98 0.40 0.02 0.02 0.31
-3.8: 1.01 0.45 0.03 0.02 0.29
-3.6: 1.01 0.42 0.03 0.02 0.32
-3.4: 1.03 0.43 0.03 0.02 0.34
-3.2: 0.97 0.39 0.02 0.02 0.34
-3.0: 0.99 0.43 0.03 0.02 0.33
-2.8: 1.09 0.41 0.03 0.01 0.45
-2.6: 0.98 0.36 0.02 0.01 0.42
-2.4: 0.85 0.30 0.02 0.01 0.40
-2.2: 0.74 0.24 0.02 0.01 0.38
-2.0: 0.57 0.18 0.01 0.01 0.30
-1.8: 0.60 0.21 0.01 0.02 0.28
-1.6: 0.51 0.18 0.01 0.02 0.22
-1.4: 0.34 0.11 0.00 0.01 0.15
-1.2: 0.09 0.02 0.00 0.00 0.05
-1.0: 0.07 0.01 0.00 0.00 0.05
-0.8: 0.13 0.02 0.00 0.00 0.08
-0.6: 0.29 0.05 0.01 0.00 0.18
-0.4: 0.22 0.04 0.01 0.00 0.13
-0.2: 0.08 0.01 0.01 0.00 0.05
0.0: 0.03 0.00 0.00 0.00 0.02
1.0: 0.12 0.01 0.05 0.01 0.01
1.2: 0.45 0.06 0.20 0.03 0.04
1.4: 0.49 0.07 0.23 0.03 0.04
1.6: 0.68 0.11 0.38 0.03 0.03
1.8: 0.51 0.09 0.25 0.03 0.03
2.0: 0.33 0.05 0.11 0.04 0.03
2.2: 0.41 0.06 0.12 0.11 0.02
2.4: 0.60 0.09 0.19 0.13 0.03
2.6: 0.51 0.08 0.17 0.09 0.03
2.8: 0.38 0.07 0.13 0.05 0.02
3.0: 0.46 0.09 0.18 0.05 0.03
3.2: 0.79 0.16 0.33 0.08 0.03
3.4: 0.60 0.12 0.22 0.09 0.02
3.6: 0.58 0.12 0.15 0.13 0.03
3.8: 0.45 0.09 0.10 0.11 0.02
4.0: 0.45 0.10 0.08 0.12 0.03
4.2: 0.45 0.10 0.07 0.12 0.03
4.4: 0.21 0.05 0.03 0.07 0.01
4.6: 0.37 0.08 0.02 0.18 0.01
4.8: 0.51 0.11 0.03 0.26 0.01
5.0: 0.41 0.10 0.03 0.19 0.01
5.2: 0.16 0.03 0.01 0.05 0.01
5.4: 0.07 0.01 0.00 0.01 0.01
5.6: 0.08 0.01 0.00 0.01 0.01
5.8: 0.12 0.01 0.00 0.01 0.01
6.0: 0.10 0.01 0.00 0.01 0.00
6.2: 0.14 0.01 0.00 0.03 0.01
6.4: 0.18 0.02 0.00 0.06 0.01
6.6: 0.25 0.03 0.00 0.08 0.01
6.8: 0.25 0.03 0.00 0.08 0.01
7.0: 0.24 0.03 0.00 0.07 0.01
7.2: 0.29 0.03 0.00 0.07 0.01
7.4: 0.26 0.03 0.00 0.04 0.01
7.6: 0.21 0.03 0.00 0.06 0.01
7.8: 0.26 0.03 0.00 0.05 0.01
8.0: 0.18 0.02 0.00 0.04 0.00
8.2: 0.20 0.03 0.00 0.04 0.01
8.4: 0.22 0.03 0.00 0.03 0.01
8.6: 0.25 0.03 0.00 0.04 0.01
8.8: 0.23 0.03 0.00 0.04 0.01
9.0: 0.25 0.04 0.00 0.06 0.01
9.2: 0.31 0.05 0.00 0.07 0.01
9.4: 0.29 0.05 0.00 0.05 0.01
9.6: 0.35 0.05 0.00 0.05 0.01
9.8: 0.34 0.04 0.00 0.03 0.02
10.0: 0.28 0.04 0.00 0.03 0.01
10.2: 0.32 0.05 0.01 0.03 0.01
10.4: 0.21 0.03 0.00 0.02 0.01
10.6: 0.29 0.04 0.01 0.02 0.01
10.8: 0.36 0.05 0.01 0.02 0.01
11.0: 0.38 0.05 0.01 0.02 0.01
11.2: 0.41 0.05 0.01 0.02 0.01
11.4: 0.33 0.04 0.01 0.01 0.01
11.6: 0.30 0.04 0.01 0.01 0.01
11.8: 0.39 0.05 0.01 0.01 0.01
12.0: 0.32 0.04 0.01 0.01 0.01
12.2: 0.29 0.03 0.01 0.00 0.01
12.4: 0.26 0.03 0.01 0.00 0.01
12.6: 0.32 0.04 0.01 0.01 0.01
12.8: 0.39 0.04 0.01 0.01 0.01
13.0: 0.44 0.05 0.01 0.01 0.02
13.2: 0.35 0.04 0.01 0.00 0.01
13.4: 0.33 0.04 0.01 0.00 0.02

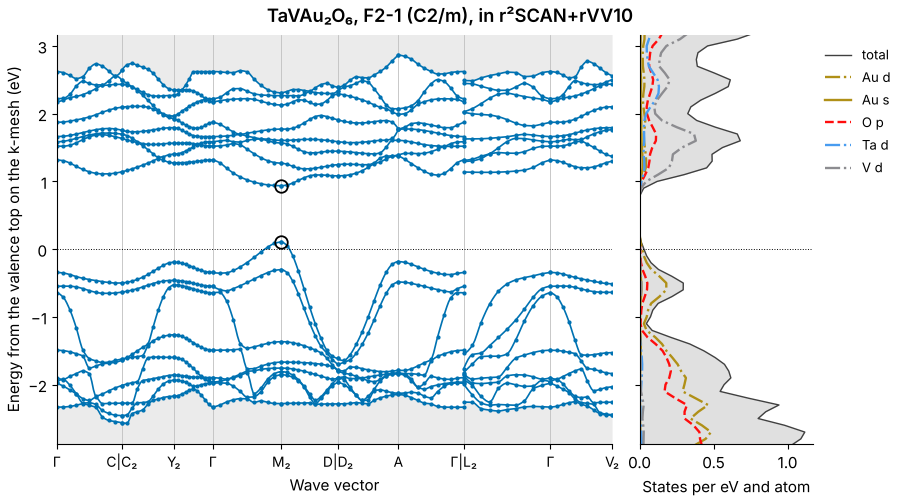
Bands and density of states of F2-1, in its cell of 20 atoms. The gap is 0.83 eV and direct. The valence top lies at M₂ with most weight on Au d, and the conduction bottom at M₂ with most on V d. Dots are calculated levels and lines join them in order of energy; only 16 bands round the valence top were kept, and any others lie in the grey areas. Rings mark the band edges.

F3-1, one ordering of polymorph F3, has 40 atoms in the cell that was calculated.
Its relaxation, from the learned potential's structure, with the volume in Å³/atom, the pressure in GPa, the largest force in eV/Å and the energy in meV/atom above the last step's:
13.361 -0.04 0.032 -0.01
13.150 +1.25 0.072 +0.91
13.363 +0.15 0.013 -0.01
13.377 -0.01 0.024 0.00
Relaxed:
C2; a 34.887, b 5.302, c 5.806, α 90.0, β 94.9, γ 90.0
Ta 4c 0.344 0.693 0.670
Ta 4c 0.094 0.428 0.798
V 4c 0.076 0.802 0.289
V 4c 0.326 0.310 0.162
Au 4c 0.252 0.473 0.377
Au 4c 0.001 0.127 0.751
Au 2b 0.000 0.626 0.500
Au 4c 0.248 0.991 0.125
Au 2a 0.000 0.626 0.000
O 4c 0.306 0.927 0.652
O 4c 0.058 0.185 0.780
O 4c 0.375 0.813 0.437
O 4c 0.126 0.313 0.064
O 4c 0.438 0.134 0.970
O 4c 0.056 0.088 0.279
O 4c 0.312 0.483 0.405
O 4c 0.187 0.973 0.100
O 4c 0.439 0.134 0.467
O 4c 0.194 0.523 0.847
O 4c 0.126 0.770 0.813
O 4c 0.376 0.352 0.686
Ta has 6 O at 1.81–2.14 Å; V has 4 O at 1.67–1.79 Å; Au has 2 O at 1.98–2.14 Å.
By those neighbours, the Ta polyhedra share corners with one another and form chains; no two V share an anion; no two Au share an anion. All the bonds between cations and anions together form a three-dimensional network.

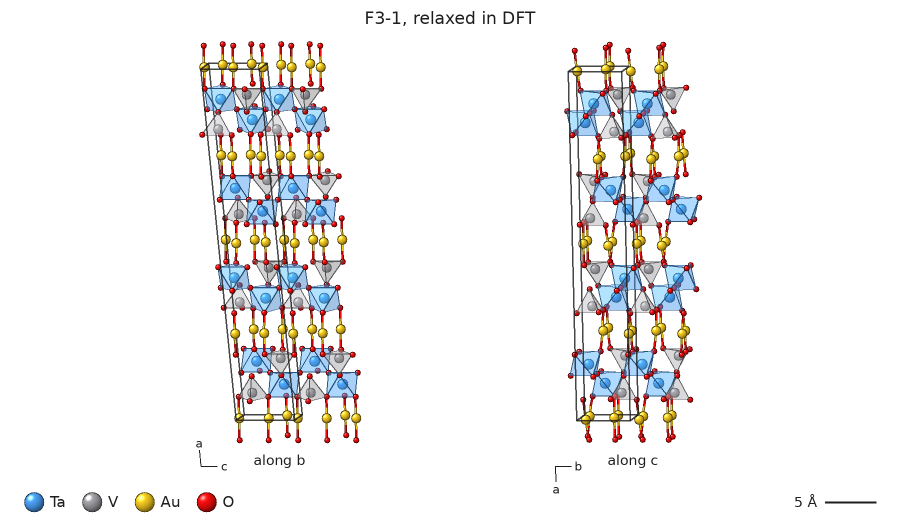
F3-1, relaxed in DFT, seen along b (left) and along c (right), with its conventional cell outlined. Polyhedra are drawn round Ta and V.

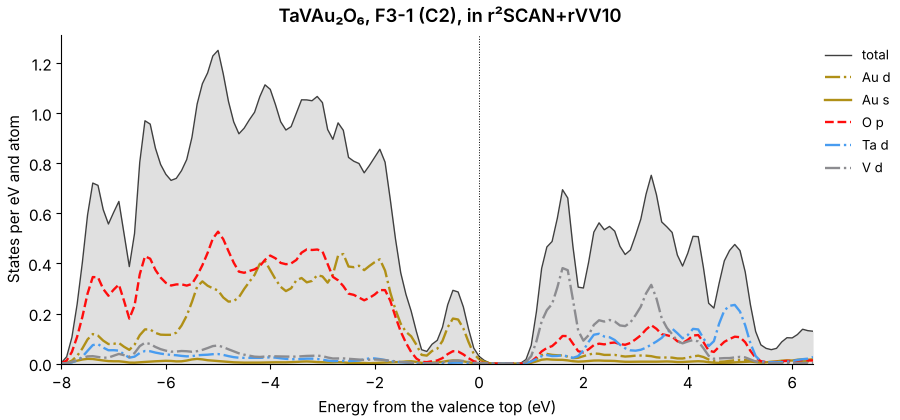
Density of states of F3-1, smeared by 0.1 eV. The gap on the k-mesh is 1.02 eV. The valence top has most weight on Au d, and the conduction bottom on V d. No bands along a path were calculated for this cell of 40 atoms.

S11, an ordered state, has 40 atoms in the cell that was calculated.
Its relaxation, from the learned potential's structure, with the volume in Å³/atom, the pressure in GPa, the largest force in eV/Å and the energy in meV/atom above the last step's:
13.309 -0.08 0.028 0.00
13.104 +1.17 0.052 +0.74
13.304 +0.09 0.017 0.00
Relaxed:
P1; a 5.269, b 5.833, c 17.667, α 80.5, β 83.6, γ 89.9
Ta 0.988 0.804 0.314
Ta 0.669 0.801 0.812
Ta 0.035 0.368 0.185
Ta 0.949 0.362 0.688
V 0.277 0.281 0.847
V 0.603 0.290 0.347
V 0.342 0.882 0.652
V 0.675 0.884 0.153
Au 0.726 0.461 0.498
Au 0.400 0.957 0.000
Au 0.885 0.707 0.001
Au 0.224 0.211 0.500
Au 0.713 0.960 0.496
Au 0.388 0.462 0.996
Au 0.898 0.209 0.003
Au 0.210 0.707 0.503
O 0.748 0.529 0.379
O 0.429 0.012 0.877
O 0.659 0.835 0.249
O 0.806 0.084 0.750
O 0.736 0.402 0.612
O 0.840 0.157 0.123
O 0.438 0.519 0.875
O 0.292 0.270 0.380
O 0.181 0.146 0.623
O 0.853 0.649 0.121
O 0.307 0.404 0.111
O 0.647 0.902 0.613
O 0.757 0.022 0.377
O 0.883 0.764 0.887
O 0.972 0.265 0.886
O 0.205 0.766 0.388
O 0.113 0.584 0.250
O 0.349 0.833 0.748
O 0.113 0.085 0.249
O 0.270 0.328 0.751
O 0.189 0.641 0.623
O 0.388 0.898 0.119
O 0.812 0.584 0.749
O 0.658 0.339 0.251
Ta has 6 O at 1.82–2.18 Å; V has 4 O at 1.67–1.80 Å; Au has 2 O at 2.00–2.13 Å.
By those neighbours, the Ta polyhedra share corners with one another and form chains; no two V share an anion; no two Au share an anion. All the bonds between cations and anions together form a three-dimensional network.

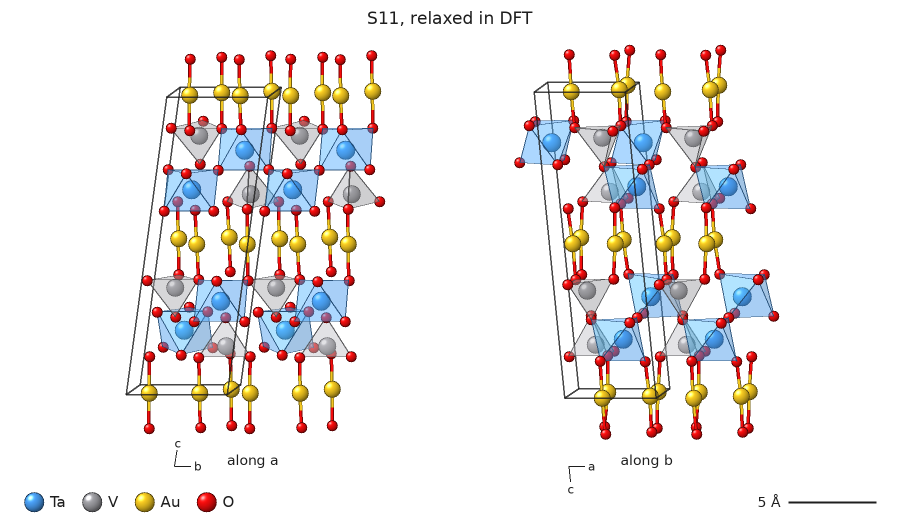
S11, relaxed in DFT, seen along a (left) and along b (right), with its conventional cell outlined. Polyhedra are drawn round Ta and V.

Volume 13.30 Å³/atom. Energy +10.7 meV/atom above DFT's lowest, where the learned potential had +8.6 above its own lowest of these.
On the final k-mesh, 5×4×2, the largest force is 0.073 eV/Å.
The gap is 1.16 eV, and the smallest direct one 1.17 eV.
The valence top lies at k = (0.400, 0.000, 0.500) in the calculated cell's axes, and is, by the weights at the k-mesh's own edge, 68% Au d, 20% O p, 4% V d and 4% Au s. Its inverse masses along x, y and z are 0.44, 0.79 and 0.89 per electron mass.
The conduction bottom lies at k = (0.400, 0.250, 0.500) in the calculated cell's axes, and is, by the weights at the k-mesh's own edge, 58% V d, 15% O p, 9% Au d, 5% Au s and 5% Ta d. Its inverse masses along x, y and z are 0.44, 0.10 and 0.12 per electron mass.
The relaxation and the bands in r²SCAN+rVV10 took 3160 s on 16 CPU cores (AMD EPYC), not counting earlier runs of it.
In our DFT code, on that code's own k-mesh, r²SCAN without rVV10 gives a gap of 1.28 eV and the hybrid with 12.5% exact exchange 2.03 eV. That share is 1/ε∞, with ε∞ = 8.01 from r²SCAN's linear response for F2-1, since this one's own ε∞ wasn't calculated. Adding the shift gives 1.90 eV.
The density of states per eV and atom, smeared by 0.1 eV, against the energy in eV from the valence top. An orbital's share counts only what lies in the atoms' spheres. Energies with no states are left out. Columns: total, O p, V d, Ta d, Au d.
-7.8: 0.05 0.02 0.00 0.00 0.00
-7.6: 0.33 0.15 0.02 0.02 0.04
-7.4: 0.57 0.27 0.02 0.05 0.09
-7.2: 0.63 0.30 0.02 0.07 0.10
-7.0: 0.51 0.25 0.02 0.05 0.07
-6.8: 0.70 0.33 0.04 0.05 0.10
-6.6: 0.50 0.23 0.04 0.03 0.07
-6.4: 0.77 0.34 0.06 0.05 0.11
-6.2: 0.81 0.35 0.06 0.04 0.12
-6.0: 0.77 0.33 0.05 0.04 0.12
-5.8: 0.76 0.33 0.05 0.04 0.12
-5.6: 0.85 0.34 0.05 0.03 0.17
-5.4: 1.04 0.37 0.06 0.03 0.28
-5.2: 1.05 0.37 0.06 0.03 0.30
-5.0: 1.14 0.45 0.06 0.03 0.30
-4.8: 1.14 0.49 0.06 0.03 0.26
-4.6: 1.02 0.42 0.05 0.03 0.27
-4.4: 0.96 0.38 0.04 0.02 0.30
-4.2: 0.89 0.33 0.02 0.02 0.31
-4.0: 1.11 0.41 0.03 0.03 0.41
-3.8: 1.09 0.44 0.03 0.03 0.36
-3.6: 1.05 0.44 0.03 0.02 0.33
-3.4: 1.03 0.42 0.03 0.02 0.35
-3.2: 1.01 0.43 0.03 0.02 0.32
-3.0: 1.05 0.46 0.04 0.02 0.33
-2.8: 0.83 0.34 0.02 0.01 0.31
-2.6: 0.76 0.25 0.02 0.01 0.34
-2.4: 0.91 0.34 0.02 0.01 0.39
-2.2: 0.97 0.34 0.02 0.02 0.44
-2.0: 0.94 0.33 0.02 0.02 0.44
-1.8: 0.84 0.29 0.01 0.02 0.41
-1.6: 0.58 0.22 0.01 0.01 0.26
-1.4: 0.33 0.12 0.00 0.00 0.14
-1.2: 0.16 0.03 0.00 0.00 0.09
-1.0: 0.05 0.01 0.00 0.00 0.03
-0.8: 0.08 0.01 0.00 0.00 0.05
-0.6: 0.12 0.02 0.00 0.00 0.08
-0.4: 0.29 0.05 0.01 0.00 0.18
-0.2: 0.28 0.05 0.01 0.00 0.17
0.0: 0.05 0.01 0.00 0.00 0.03
1.0: 0.02 0.00 0.01 0.00 0.00
1.2: 0.25 0.03 0.12 0.02 0.02
1.4: 0.46 0.06 0.23 0.03 0.03
1.6: 0.52 0.08 0.28 0.03 0.03
1.8: 0.59 0.10 0.33 0.03 0.02
2.0: 0.41 0.06 0.17 0.06 0.03
2.2: 0.49 0.07 0.15 0.11 0.04
2.4: 0.56 0.08 0.16 0.12 0.04
2.6: 0.49 0.07 0.14 0.09 0.04
2.8: 0.42 0.07 0.13 0.06 0.04
3.0: 0.45 0.08 0.15 0.05 0.04
3.2: 0.52 0.10 0.19 0.06 0.03
3.4: 0.73 0.15 0.28 0.10 0.03
3.6: 0.69 0.14 0.24 0.11 0.03
3.8: 0.52 0.11 0.15 0.11 0.02
4.0: 0.42 0.09 0.10 0.10 0.02
4.2: 0.46 0.10 0.09 0.12 0.02
4.4: 0.29 0.06 0.04 0.09 0.01
4.6: 0.32 0.07 0.03 0.15 0.01
4.8: 0.46 0.10 0.03 0.22 0.01
5.0: 0.53 0.12 0.03 0.25 0.02
5.2: 0.28 0.06 0.02 0.10 0.01
5.4: 0.09 0.01 0.01 0.01 0.01
5.6: 0.06 0.01 0.00 0.00 0.01
5.8: 0.03 0.00 0.00 0.00 0.00
6.0: 0.10 0.01 0.00 0.01 0.01
6.2: 0.15 0.02 0.00 0.01 0.01
6.4: 0.12 0.01 0.00 0.02 0.01

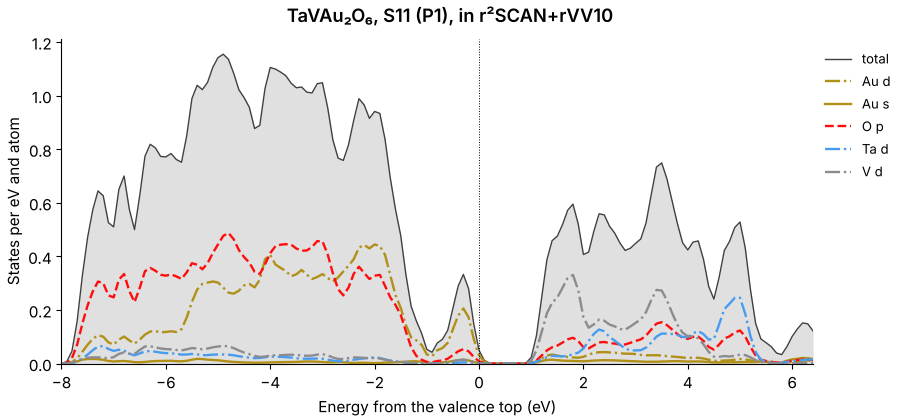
Density of states of S11, smeared by 0.1 eV. The gap on the k-mesh is 1.16 eV. The valence top has most weight on Au d, and the conduction bottom on V d. No bands along a path were calculated for this cell of 40 atoms.

S12, an ordered state, has 40 atoms in the cell that was calculated.
Its relaxation, from the learned potential's structure, with the volume in Å³/atom, the pressure in GPa, the largest force in eV/Å and the energy in meV/atom above the last step's:
13.242 +1.24 0.588 +7.87
13.438 +0.18 0.579 +7.75
13.344 +0.05 0.179 +5.71
13.331 +0.03 0.066 +5.65
13.329 +0.04 0.007 +5.63
13.329 -0.23 0.119 +0.18
13.136 +0.79 0.120 +0.62
13.306 0.00 0.034 0.00
Relaxed:
Pm; a 5.289, b 5.805, c 17.458, α 90.0, β 96.8, γ 90.0
Ta 1b 0.513 0.500 0.976
Ta 1a 0.333 0.000 0.473
Ta 1a 0.460 0.000 0.846
Ta 1b 0.051 0.500 0.349
V 1b 0.731 0.500 0.510
V 1a 0.890 0.000 0.008
V 1a 0.657 0.000 0.313
V 1b 0.818 0.500 0.814
Au 1b 0.279 0.500 0.161
Au 1b 0.094 0.500 0.668
Au 2c 0.603 0.754 0.660
Au 2c 0.783 0.747 0.163
Au 1a 0.280 0.000 0.155
Au 1a 0.117 0.000 0.660
O 1b 0.296 0.500 0.048
O 1a 0.115 0.000 0.546
O 1b 0.836 0.500 0.910
O 2c 0.193 0.750 0.411
O 1b 0.259 0.500 0.274
O 2c 0.645 0.246 0.781
O 1b 0.035 0.500 0.550
O 2c 0.747 0.745 0.041
O 2c 0.814 0.747 0.284
O 1a 0.179 0.000 0.775
O 1a 0.356 0.000 0.271
O 1a 0.203 0.000 0.038
O 2c 0.570 0.247 0.538
O 2c 0.387 0.750 0.911
O 1a 0.649 0.000 0.408
O 1b 0.737 0.500 0.415
O 1b 0.110 0.500 0.785
O 1a 0.835 0.000 0.912
Ta has 6 O at 1.81–2.17 Å; V has 4 O at 1.67–1.79 Å; Au has 2 O at 1.98–2.11 Å.
By those neighbours, the Ta polyhedra share corners with one another and form chains; no two V share an anion; no two Au share an anion. All the bonds between cations and anions together form a three-dimensional network.

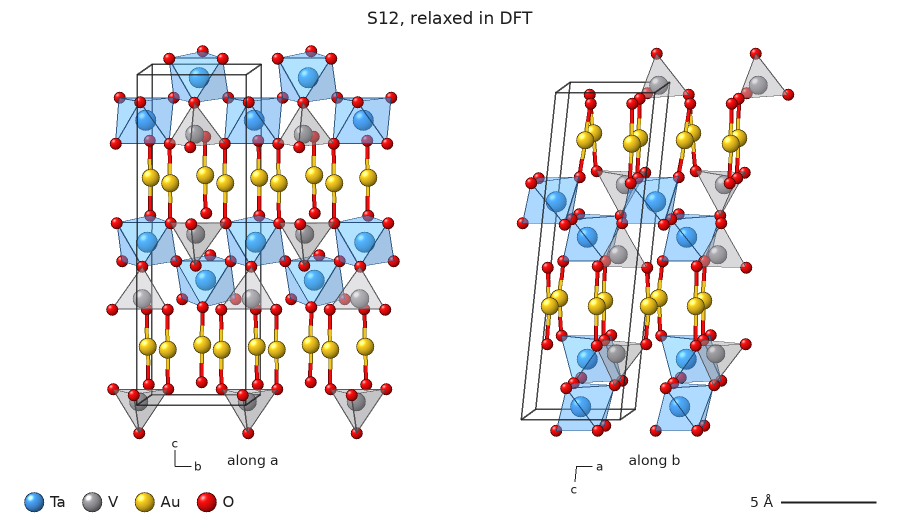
S12, relaxed in DFT, seen along a (left) and along b (right), with its conventional cell outlined. Polyhedra are drawn round Ta and V.

Volume 13.31 Å³/atom. Energy +9.9 meV/atom above DFT's lowest, where the learned potential had +8.7 above its own lowest of these.
On the final k-mesh, 5×4×2, the largest force is 0.037 eV/Å.
The gap is 1.06 eV, and the smallest direct one 1.12 eV.
The valence top lies at k = (0.400, 0.000, 0.000) in the calculated cell's axes, and is, by the weights at the k-mesh's own edge, 64% Au d, 16% O p, 10% V d and 4% Au s. Its inverse masses along x, y and z are 0.38, 2.31 and 0.30 per electron mass.
The conduction bottom lies at k = (0.400, 0.250, 0.000) in the calculated cell's axes, and is, by the weights at the k-mesh's own edge, 60% V d, 14% O p, 10% Au d, 5% Au s and 4% Ta d. Its inverse masses along x, y and z are 0.30, 0.29 and 0.32 per electron mass.
The relaxation and the bands in r²SCAN+rVV10 took 10576 s on 16 CPU cores (AMD EPYC).
In our DFT code, on that code's own k-mesh, r²SCAN without rVV10 gives a gap of 1.16 eV and the hybrid with 12.5% exact exchange 1.85 eV. That share is 1/ε∞, with ε∞ = 8.01 from r²SCAN's linear response for F2-1, since this one's own ε∞ wasn't calculated. Adding the shift gives 1.76 eV.
The density of states per eV and atom, smeared by 0.1 eV, against the energy in eV from the valence top. An orbital's share counts only what lies in the atoms' spheres. Energies with no states are left out. Columns: total, O p, V d, Ta d, Au d.
-7.8: 0.08 0.04 0.01 0.00 0.01
-7.6: 0.39 0.18 0.02 0.03 0.06
-7.4: 0.63 0.30 0.02 0.07 0.10
-7.2: 0.59 0.28 0.03 0.05 0.09
-7.0: 0.72 0.34 0.04 0.05 0.12
-6.8: 0.50 0.24 0.03 0.03 0.07
-6.6: 0.50 0.23 0.04 0.03 0.07
-6.4: 0.91 0.40 0.07 0.05 0.13
-6.2: 0.87 0.38 0.06 0.04 0.13
-6.0: 0.77 0.32 0.05 0.04 0.13
-5.8: 0.75 0.32 0.05 0.04 0.13
-5.6: 0.82 0.31 0.05 0.03 0.20
-5.4: 1.06 0.36 0.06 0.03 0.31
-5.2: 1.17 0.43 0.07 0.03 0.32
-5.0: 1.17 0.49 0.07 0.03 0.28
-4.8: 1.07 0.46 0.06 0.03 0.25
-4.6: 0.96 0.39 0.04 0.03 0.28
-4.4: 1.00 0.39 0.03 0.02 0.33
-4.2: 1.10 0.40 0.03 0.02 0.41
-4.0: 1.07 0.44 0.03 0.02 0.35
-3.8: 0.90 0.38 0.03 0.02 0.27
-3.6: 0.92 0.39 0.03 0.02 0.28
-3.4: 0.99 0.39 0.03 0.02 0.34
-3.2: 1.04 0.42 0.03 0.02 0.36
-3.0: 1.08 0.44 0.03 0.02 0.38
-2.8: 1.03 0.40 0.03 0.02 0.40
-2.6: 1.11 0.44 0.03 0.01 0.44
-2.4: 0.83 0.33 0.02 0.01 0.34
-2.2: 0.70 0.23 0.02 0.00 0.35
-2.0: 0.61 0.19 0.01 0.01 0.32
-1.8: 0.61 0.20 0.01 0.02 0.31
-1.6: 0.62 0.22 0.01 0.02 0.27
-1.4: 0.41 0.14 0.01 0.01 0.18
-1.2: 0.18 0.05 0.00 0.00 0.09
-1.0: 0.05 0.01 0.00 0.00 0.03
-0.8: 0.09 0.01 0.00 0.00 0.06
-0.6: 0.23 0.04 0.01 0.00 0.14
-0.4: 0.29 0.05 0.01 0.00 0.18
-0.2: 0.14 0.02 0.01 0.00 0.08
0.0: 0.03 0.00 0.00 0.00 0.02
1.0: 0.08 0.01 0.04 0.00 0.01
1.2: 0.31 0.04 0.14 0.02 0.03
1.4: 0.44 0.06 0.21 0.03 0.04
1.6: 0.60 0.09 0.32 0.04 0.03
1.8: 0.65 0.11 0.34 0.04 0.03
2.0: 0.43 0.07 0.15 0.06 0.04
2.2: 0.48 0.07 0.14 0.11 0.03
2.4: 0.45 0.06 0.13 0.10 0.03
2.6: 0.44 0.07 0.13 0.08 0.03
2.8: 0.41 0.07 0.13 0.06 0.03
3.0: 0.43 0.08 0.16 0.05 0.02
3.2: 0.62 0.12 0.24 0.07 0.03
3.4: 0.79 0.16 0.31 0.09 0.03
3.6: 0.61 0.13 0.20 0.10 0.03
3.8: 0.47 0.10 0.12 0.10 0.02
4.0: 0.44 0.09 0.09 0.11 0.03
4.2: 0.44 0.10 0.08 0.13 0.03
4.4: 0.24 0.05 0.03 0.07 0.01
4.6: 0.38 0.08 0.03 0.18 0.01
4.8: 0.52 0.12 0.03 0.26 0.01
5.0: 0.49 0.11 0.03 0.22 0.02
5.2: 0.19 0.04 0.02 0.06 0.01
5.4: 0.05 0.01 0.00 0.01 0.00
5.6: 0.08 0.01 0.00 0.01 0.01
5.8: 0.08 0.01 0.00 0.01 0.01
6.0: 0.11 0.01 0.00 0.01 0.01
6.2: 0.11 0.01 0.00 0.01 0.01
6.4: 0.11 0.01 0.00 0.02 0.01

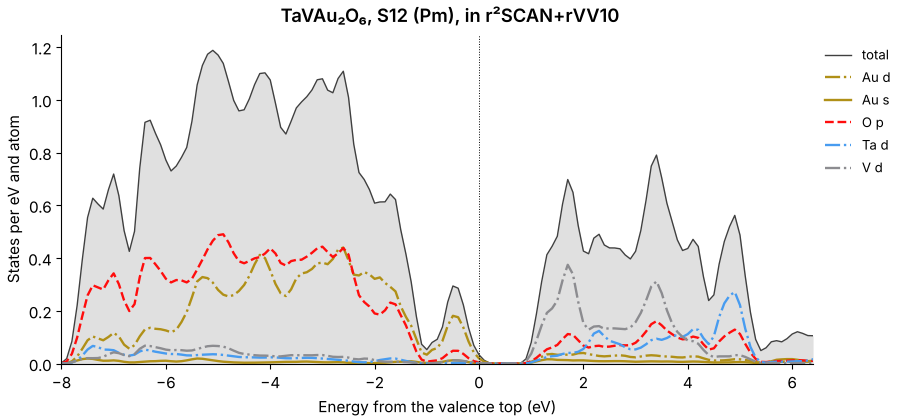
Density of states of S12, smeared by 0.1 eV. The gap on the k-mesh is 1.06 eV. The valence top has most weight on Au d, and the conduction bottom on V d. No bands along a path were calculated for this cell of 40 atoms.

S37, an ordered state of polymorph S39, has 40 atoms in the cell that was calculated.
Its relaxation, from the learned potential's structure, with the volume in Å³/atom, the pressure in GPa, the largest force in eV/Å and the energy in meV/atom above the last step's:
12.462 +1.73 0.337 +2.23
12.644 -0.22 0.112 +0.14
12.625 -0.10 0.053 +0.06
12.619 +0.04 0.004 0.00
Relaxed:
Pna21; a 5.867, b 17.117, c 5.026, α 90.0, β 90.0, γ 90.0
Ta 4a 0.418 0.816 0.300
V 4a 0.438 0.323 0.300
Au 4a 0.864 0.507 0.653
Au 4a 0.869 0.005 0.648
O 4a 0.885 0.391 0.689
O 4a 0.632 0.382 0.187
O 4a 0.122 0.758 0.474
O 4a 0.824 0.625 0.617
O 4a 0.851 0.128 0.598
O 4a 0.604 0.248 0.465
Ta has 6 O at 1.81–2.18 Å; V has 5 O at 1.63–2.01 Å, not counting any longer bonds; Au has 2 O at 2.00–2.13 Å.
By those neighbours, the Ta polyhedra share corners with one another and form chains; no two V share an anion; no two Au share an anion. All the bonds between cations and anions together form a three-dimensional network.

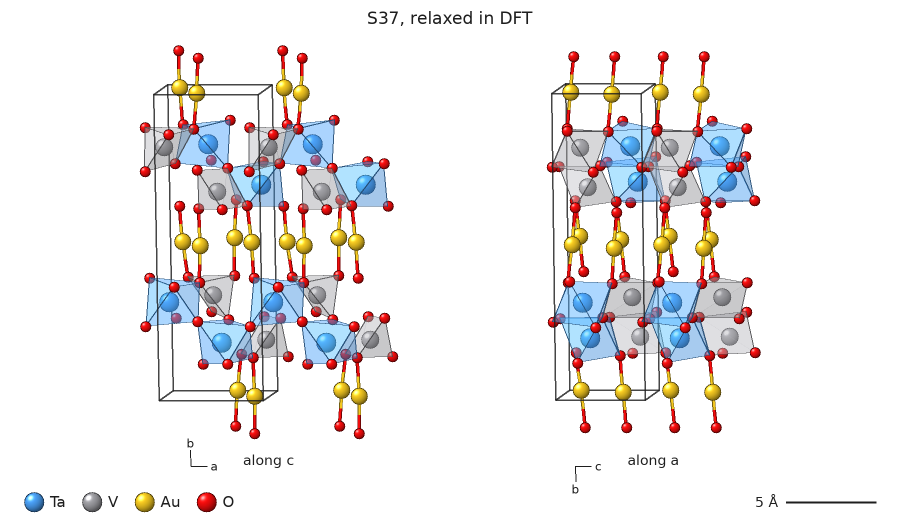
S37, relaxed in DFT, seen along c (left) and along a (right), with its conventional cell outlined. Polyhedra are drawn round Ta and V.

Volume 12.62 Å³/atom. Energy +17.3 meV/atom above DFT's lowest, where the learned potential had +15.0 above its own lowest of these.
On the final k-mesh, 5×4×2, the largest force is 0.076 eV/Å.
The gap is 0.64 eV, and the smallest direct one 0.83 eV.
The valence top lies at k = (0.000, 0.000, 0.000) in the calculated cell's axes, and is, by the weights at the k-mesh's own edge, 69% Au d, 16% O p, 6% V d and 3% Au s. Its inverse masses along x, y and z are 0.51, 0.20 and 3.64 per electron mass.
The conduction bottom lies at k = (0.400, 0.500, 0.500) in the calculated cell's axes, and is, by the weights at the k-mesh's own edge, 58% V d, 15% Au d, 11% O p and 7% Au s. Its inverse masses along x, y and z are 0.40, 1.02 and 0.76 per electron mass.
The relaxation and the bands in r²SCAN+rVV10 took 4472 s on 16 CPU cores (AMD EPYC).
In our DFT code, on that code's own k-mesh, r²SCAN without rVV10 gives a gap of 0.70 eV and the hybrid with 12.5% exact exchange 1.36 eV. That share is 1/ε∞, with ε∞ = 8.01 from r²SCAN's linear response for F2-1, since this one's own ε∞ wasn't calculated. Adding the shift gives 1.31 eV.
The density of states per eV and atom, smeared by 0.1 eV, against the energy in eV from the valence top. An orbital's share counts only what lies in the atoms' spheres. Energies with no states are left out. Columns: total, O p, V d, Ta d, Au s, Au d.
-8.0: 0.01 0.00 0.00 0.00 0.00 0.00
-7.8: 0.13 0.06 0.00 0.01 0.01 0.01
-7.6: 0.39 0.18 0.01 0.03 0.01 0.06
-7.4: 0.52 0.24 0.02 0.04 0.02 0.09
-7.2: 0.53 0.25 0.03 0.03 0.01 0.09
-7.0: 0.45 0.21 0.03 0.03 0.01 0.06
-6.8: 0.75 0.36 0.05 0.06 0.01 0.08
-6.6: 0.78 0.35 0.06 0.06 0.01 0.09
-6.4: 0.70 0.30 0.05 0.05 0.01 0.11
-6.2: 0.78 0.34 0.05 0.05 0.01 0.12
-6.0: 0.75 0.33 0.05 0.04 0.01 0.11
-5.8: 0.87 0.36 0.05 0.04 0.01 0.17
-5.6: 1.06 0.38 0.05 0.04 0.02 0.27
-5.4: 0.98 0.34 0.05 0.03 0.02 0.28
-5.2: 0.93 0.35 0.05 0.03 0.01 0.25
-5.0: 0.94 0.38 0.05 0.03 0.01 0.24
-4.8: 0.85 0.34 0.04 0.02 0.01 0.23
-4.6: 0.91 0.35 0.03 0.02 0.00 0.28
-4.4: 0.94 0.37 0.03 0.02 0.00 0.29
-4.2: 1.02 0.40 0.03 0.03 0.00 0.34
-4.0: 0.96 0.37 0.03 0.02 0.00 0.34
-3.8: 1.11 0.45 0.03 0.02 0.01 0.36
-3.6: 1.03 0.43 0.03 0.02 0.01 0.33
-3.4: 0.88 0.37 0.02 0.02 0.01 0.28
-3.2: 1.07 0.48 0.03 0.03 0.01 0.32
-3.0: 1.06 0.48 0.03 0.02 0.01 0.33
-2.8: 0.99 0.41 0.02 0.02 0.01 0.36
-2.6: 0.93 0.35 0.02 0.02 0.01 0.38
-2.4: 0.94 0.34 0.03 0.02 0.00 0.41
-2.2: 0.84 0.33 0.02 0.01 0.00 0.35
-2.0: 0.60 0.20 0.01 0.01 0.00 0.29
-1.8: 1.05 0.40 0.02 0.03 0.00 0.46
-1.6: 0.91 0.34 0.01 0.02 0.01 0.42
-1.4: 0.27 0.07 0.00 0.00 0.01 0.14
-1.2: 0.10 0.02 0.00 0.00 0.01 0.05
-1.0: 0.08 0.01 0.00 0.00 0.00 0.05
-0.8: 0.08 0.01 0.00 0.00 0.00 0.05
-0.6: 0.11 0.01 0.01 0.00 0.00 0.07
-0.4: 0.32 0.05 0.02 0.00 0.01 0.20
-0.2: 0.32 0.05 0.02 0.00 0.01 0.19
0.0: 0.08 0.01 0.01 0.00 0.00 0.05
0.6: 0.08 0.01 0.04 0.00 0.00 0.01
0.8: 0.33 0.04 0.16 0.01 0.02 0.04
1.0: 0.59 0.08 0.36 0.02 0.01 0.03
1.2: 0.58 0.08 0.36 0.02 0.01 0.02
1.4: 0.22 0.03 0.13 0.01 0.01 0.01
1.6: 0.57 0.10 0.35 0.02 0.01 0.02
1.8: 0.58 0.11 0.37 0.02 0.00 0.01
2.0: 0.04 0.01 0.02 0.00 0.00 0.00
2.2: 0.05 0.01 0.01 0.01 0.00 0.01
2.4: 0.37 0.06 0.07 0.07 0.02 0.05
2.6: 0.50 0.08 0.13 0.08 0.02 0.06
2.8: 0.44 0.07 0.11 0.10 0.01 0.03
3.0: 0.50 0.08 0.12 0.13 0.01 0.03
3.2: 0.41 0.07 0.10 0.11 0.01 0.02
3.4: 0.35 0.06 0.07 0.09 0.01 0.02
3.6: 0.48 0.08 0.12 0.14 0.01 0.02
3.8: 0.54 0.10 0.13 0.16 0.01 0.02
4.0: 0.56 0.11 0.14 0.17 0.01 0.02
4.2: 0.59 0.12 0.13 0.19 0.01 0.02
4.4: 0.58 0.13 0.09 0.21 0.01 0.02
4.6: 0.47 0.11 0.07 0.16 0.01 0.02
4.8: 0.45 0.11 0.08 0.14 0.01 0.02
5.0: 0.43 0.11 0.07 0.13 0.01 0.02
5.2: 0.14 0.03 0.02 0.03 0.00 0.01
5.4: 0.06 0.01 0.00 0.01 0.00 0.01
5.6: 0.01 0.00 0.00 0.00 0.00 0.00
5.8: 0.03 0.00 0.00 0.00 0.00 0.00
6.0: 0.07 0.01 0.00 0.00 0.01 0.01
6.2: 0.05 0.00 0.00 0.00 0.00 0.00
6.4: 0.17 0.02 0.00 0.01 0.04 0.01
6.6: 0.17 0.02 0.00 0.01 0.04 0.02
6.8: 0.06 0.01 0.00 0.00 0.01 0.00
7.0: 0.10 0.01 0.00 0.01 0.02 0.01
7.2: 0.13 0.01 0.00 0.02 0.02 0.01
7.4: 0.18 0.02 0.00 0.03 0.02 0.01

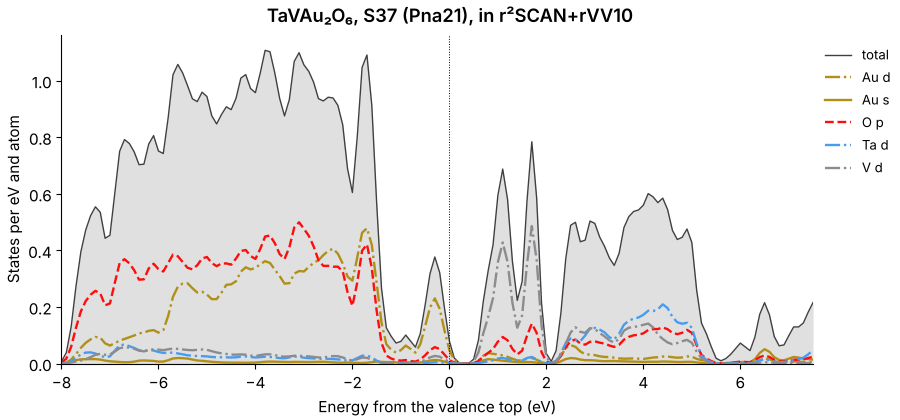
Density of states of S37, smeared by 0.1 eV. The gap on the k-mesh is 0.64 eV. The valence top has most weight on Au d, and the conduction bottom on V d. No bands along a path were calculated for this cell of 40 atoms.

S6, an ordered state, has 40 atoms in the cell that was calculated.
Its relaxation, from the learned potential's structure, with the volume in Å³/atom, the pressure in GPa, the largest force in eV/Å and the energy in meV/atom above the last step's:
13.354 +1.23 0.591 +8.19
13.542 +0.47 0.577 +8.43
13.485 -0.36 0.323 +6.46
13.383 +0.16 0.165 +6.32
13.418 0.00 0.038 +6.18
13.418 -0.34 0.087 +0.12
13.227 +0.64 0.112 +0.58
13.402 +0.06 0.025 0.00
Relaxed:
Cm; a 34.826, b 5.805, c 5.335, α 90.0, β 96.3, γ 90.0
Ta 2a 0.510 0.000 0.476
Ta 2a 0.761 0.000 0.673
Ta 2a 0.575 0.500 0.526
Ta 2a 0.823 0.500 0.954
V 2a 0.744 0.500 0.282
V 2a 0.994 0.000 0.102
V 2a 0.842 0.000 0.345
V 2a 0.592 0.000 0.176
Au 2a 0.917 0.500 0.717
Au 2a 0.666 0.000 0.893
Au 4b 0.669 0.750 0.398
Au 4b 0.917 0.253 0.214
Au 2a 0.921 0.000 0.716
Au 2a 0.667 0.500 0.898
O 2a 0.974 0.500 0.694
O 2a 0.723 0.000 0.875
O 2a 0.543 0.000 0.156
O 4b 0.792 0.250 0.815
O 2a 0.861 0.500 0.745
O 4b 0.608 0.253 0.347
O 2a 0.724 0.500 0.982
O 4b 0.977 0.254 0.246
O 4b 0.856 0.253 0.187
O 2a 0.610 0.500 0.801
O 2a 0.863 0.000 0.642
O 2a 0.979 0.000 0.793
O 4b 0.729 0.753 0.438
O 4b 0.542 0.750 0.601
O 2a 0.794 0.000 0.359
O 2a 0.792 0.500 0.273
O 2a 0.608 0.000 0.891
O 2a 0.542 0.500 0.156
Ta has 6 O at 1.81–2.17 Å; V has 4 O at 1.67–1.79 Å; Au has 2 O at 1.98–2.11 Å.
By those neighbours, the Ta polyhedra share corners with one another and form chains; no two V share an anion; no two Au share an anion. All the bonds between cations and anions together form a three-dimensional network.

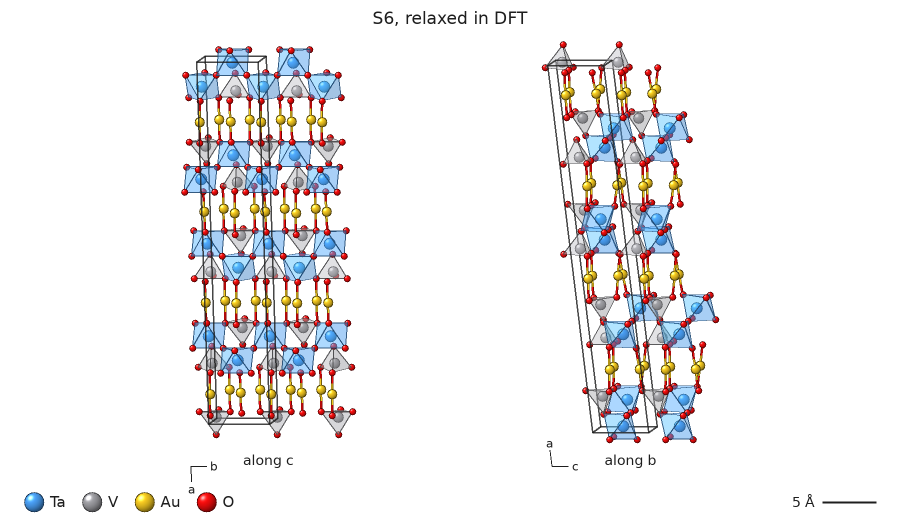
S6, relaxed in DFT, seen along c (left) and along b (right), with its conventional cell outlined. Polyhedra are drawn round Ta and V.

Volume 13.40 Å³/atom. Energy +6.3 meV/atom above DFT's lowest, where the learned potential had +5.9 above its own lowest of these.
On the final k-mesh, 5×4×2, the largest force is 0.025 eV/Å.
The gap is 1.01 eV, and direct.
The valence top lies at k = (0.400, 0.000, 0.500) in the calculated cell's axes, and is, by the weights at the k-mesh's own edge, 66% Au d, 16% O p, 8% V d and 4% Au s. Its inverse masses along x, y and z are 0.23, 2.87 and 0.39 per electron mass.
The conduction bottom lies at k = (0.400, 0.000, 0.500) in the calculated cell's axes, and is, by the weights at the k-mesh's own edge, 51% V d, 16% Ta d, 12% O p, 10% Au d and 5% Au s. Its inverse masses along x, y and z are 0.10, 0.78 and 0.10 per electron mass.
The relaxation and the bands in r²SCAN+rVV10 took 7787 s on 16 CPU cores (AMD EPYC).
In our DFT code, on that code's own k-mesh, r²SCAN without rVV10 gives a gap of 1.08 eV and the hybrid with 12.5% exact exchange 1.80 eV. That share is 1/ε∞, with ε∞ = 8.01 from r²SCAN's linear response for F2-1, since this one's own ε∞ wasn't calculated. Adding the shift gives 1.73 eV.
The density of states per eV and atom, smeared by 0.1 eV, against the energy in eV from the valence top. An orbital's share counts only what lies in the atoms' spheres. Energies with no states are left out. Columns: total, O p, V d, Ta d, Au d.
-8.0: 0.01 0.00 0.00 0.00 0.00
-7.8: 0.18 0.08 0.01 0.01 0.02
-7.6: 0.49 0.23 0.02 0.04 0.08
-7.4: 0.69 0.33 0.03 0.07 0.12
-7.2: 0.62 0.30 0.03 0.05 0.10
-7.0: 0.64 0.31 0.04 0.05 0.09
-6.8: 0.41 0.20 0.03 0.03 0.05
-6.6: 0.57 0.26 0.04 0.04 0.08
-6.4: 0.93 0.41 0.07 0.05 0.13
-6.2: 0.84 0.36 0.06 0.04 0.12
-6.0: 0.80 0.34 0.06 0.04 0.12
-5.8: 0.73 0.31 0.05 0.03 0.12
-5.6: 0.84 0.32 0.05 0.03 0.19
-5.4: 1.08 0.37 0.05 0.03 0.31
-5.2: 1.20 0.46 0.06 0.04 0.32
-5.0: 1.22 0.51 0.07 0.04 0.29
-4.8: 1.02 0.44 0.05 0.03 0.25
-4.6: 0.90 0.37 0.04 0.02 0.26
-4.4: 0.97 0.37 0.03 0.02 0.33
-4.2: 1.12 0.41 0.03 0.02 0.43
-4.0: 1.08 0.43 0.03 0.02 0.36
-3.8: 0.91 0.39 0.03 0.02 0.28
-3.6: 0.95 0.40 0.03 0.02 0.30
-3.4: 0.98 0.39 0.03 0.02 0.34
-3.2: 1.03 0.43 0.03 0.02 0.34
-3.0: 0.99 0.41 0.03 0.02 0.35
-2.8: 1.04 0.41 0.03 0.01 0.40
-2.6: 1.07 0.39 0.03 0.01 0.47
-2.4: 0.78 0.27 0.02 0.01 0.37
-2.2: 0.71 0.23 0.02 0.01 0.36
-2.0: 0.78 0.25 0.02 0.02 0.39
-1.8: 0.67 0.24 0.01 0.02 0.31
-1.6: 0.49 0.17 0.01 0.01 0.22
-1.4: 0.32 0.09 0.01 0.01 0.15
-1.2: 0.10 0.02 0.00 0.00 0.06
-1.0: 0.07 0.01 0.00 0.00 0.05
-0.8: 0.10 0.01 0.00 0.00 0.06
-0.6: 0.26 0.04 0.01 0.00 0.16
-0.4: 0.25 0.04 0.01 0.00 0.16
-0.2: 0.10 0.01 0.01 0.00 0.06
0.0: 0.03 0.00 0.00 0.00 0.02
1.0: 0.08 0.01 0.04 0.01 0.01
1.2: 0.40 0.05 0.19 0.02 0.03
1.4: 0.52 0.07 0.26 0.03 0.03
1.6: 0.65 0.10 0.35 0.03 0.03
1.8: 0.52 0.09 0.25 0.04 0.03
2.0: 0.41 0.06 0.13 0.07 0.04
2.2: 0.50 0.07 0.15 0.12 0.03
2.4: 0.45 0.06 0.14 0.09 0.03
2.6: 0.44 0.07 0.14 0.08 0.03
2.8: 0.45 0.08 0.15 0.06 0.03
3.0: 0.48 0.09 0.18 0.06 0.03
3.2: 0.61 0.12 0.24 0.07 0.03
3.4: 0.77 0.16 0.30 0.10 0.03
3.6: 0.56 0.12 0.16 0.11 0.02
3.8: 0.41 0.09 0.10 0.10 0.02
4.0: 0.48 0.10 0.09 0.12 0.03
4.2: 0.43 0.10 0.07 0.12 0.03
4.4: 0.24 0.05 0.03 0.08 0.01
4.6: 0.43 0.10 0.03 0.21 0.01
4.8: 0.52 0.12 0.03 0.25 0.01
5.0: 0.41 0.10 0.03 0.18 0.01
5.2: 0.15 0.03 0.01 0.05 0.01
5.4: 0.07 0.01 0.00 0.01 0.01
5.6: 0.09 0.01 0.00 0.01 0.01
5.8: 0.10 0.01 0.00 0.01 0.01
6.0: 0.12 0.01 0.00 0.01 0.01
6.2: 0.11 0.01 0.00 0.02 0.01

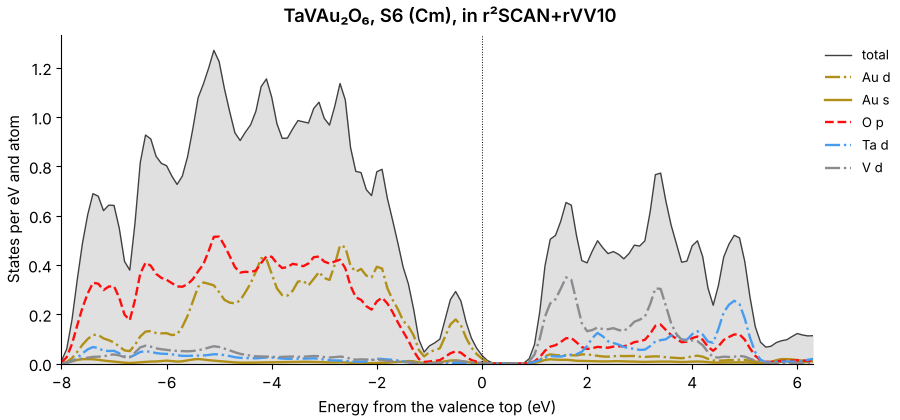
Density of states of S6, smeared by 0.1 eV. The gap on the k-mesh is 1.01 eV. The valence top has most weight on Au d, and the conduction bottom on V d. No bands along a path were calculated for this cell of 40 atoms.

S8, an ordered state, has 40 atoms in the cell that was calculated.
Its relaxation, from the learned potential's structure, with the volume in Å³/atom, the pressure in GPa, the largest force in eV/Å and the energy in meV/atom above the last step's:
13.056 +1.31 0.573 +8.28
13.175 0.00 0.143 +6.15
13.183 -0.06 0.033 +6.09
13.183 -0.39 0.100 +0.18
13.136 -0.02 0.015 0.00
Relaxed:
Pmmn (origin choice 1); a 5.787, b 17.392, c 5.221, α 90.0, β 90.0, γ 90.0
Ta 4e 0.500 0.187 0.116
V 4e 0.500 0.653 0.500
Au 2b 0.500 0.000 0.837
Au 2a 0.500 0.500 0.184
Au 4f 0.753 0.500 0.675
O 8g 0.253 0.122 0.330
O 4e 0.500 0.616 0.204
O 4e 0.500 0.252 0.463
O 4c 0.750 0.750 0.000
O 4e 0.500 0.886 0.867
Ta has 6 O at 1.82–2.14 Å; V has 4 O at 1.67–1.79 Å; Au has 2 O at 1.99–2.13 Å.
By those neighbours, the Ta polyhedra share corners with one another and form chains; no two V share an anion; no two Au share an anion. All the bonds between cations and anions together form a three-dimensional network.

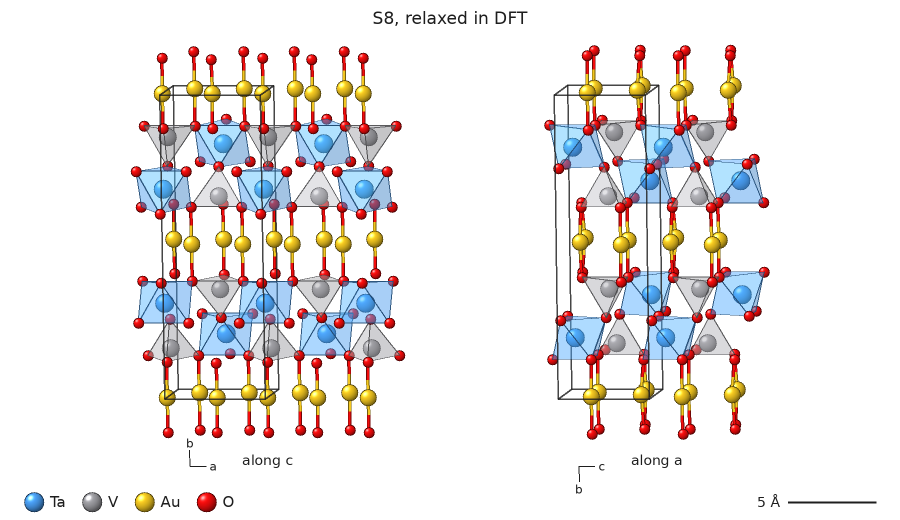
S8, relaxed in DFT, seen along c (left) and along a (right), with its conventional cell outlined. Polyhedra are drawn round Ta and V.

Volume 13.14 Å³/atom. Energy +8.4 meV/atom above DFT's lowest, where the learned potential had +7.4 above its own lowest of these.
On the final k-mesh, 5×4×2, the largest force is 0.012 eV/Å.
The gap is 0.97 eV, and direct.
The valence top lies at k = (0.400, 0.000, 0.000) in the calculated cell's axes, and is, by the weights at the k-mesh's own edge, 64% Au d, 17% O p, 10% V d and 4% Au s. Its inverse masses along x, y and z are 3.07, 1.20 and 0.44 per electron mass.
The conduction bottom lies at k = (0.400, 0.000, 0.000) in the calculated cell's axes, and is, by the weights at the k-mesh's own edge, 30% V d, 25% Ta d, 19% Au d, 10% O p and 8% Au s. Its inverse masses along x, y and z are -0.13, 1.40 and 0.31 per electron mass.
The relaxation and the bands in r²SCAN+rVV10 took 8133 s on 16 CPU cores (AMD EPYC).
In our DFT code, on that code's own k-mesh, r²SCAN without rVV10 gives a gap of 1.06 eV and the hybrid with 12.5% exact exchange 1.75 eV. That share is 1/ε∞, with ε∞ = 8.01 from r²SCAN's linear response for F2-1, since this one's own ε∞ wasn't calculated. Adding the shift gives 1.66 eV.
The density of states per eV and atom, smeared by 0.1 eV, against the energy in eV from the valence top. An orbital's share counts only what lies in the atoms' spheres. Energies with no states are left out. Columns: total, O p, V d, Ta d, Au d.
-8.0: 0.01 0.00 0.00 0.00 0.00
-7.8: 0.11 0.05 0.01 0.00 0.01
-7.6: 0.40 0.18 0.02 0.03 0.06
-7.4: 0.59 0.28 0.02 0.06 0.10
-7.2: 0.79 0.38 0.03 0.08 0.11
-7.0: 0.57 0.26 0.03 0.04 0.10
-6.8: 0.51 0.23 0.03 0.03 0.08
-6.6: 0.71 0.31 0.05 0.04 0.10
-6.4: 0.97 0.41 0.07 0.05 0.15
-6.2: 0.84 0.36 0.06 0.04 0.13
-6.0: 0.73 0.31 0.05 0.04 0.12
-5.8: 0.80 0.30 0.05 0.03 0.19
-5.6: 0.97 0.32 0.05 0.03 0.29
-5.4: 1.04 0.34 0.05 0.03 0.33
-5.2: 1.11 0.44 0.06 0.04 0.27
-5.0: 1.11 0.50 0.07 0.03 0.22
-4.8: 1.01 0.42 0.05 0.03 0.27
-4.6: 0.99 0.38 0.04 0.03 0.32
-4.4: 1.08 0.41 0.04 0.02 0.38
-4.2: 1.12 0.43 0.03 0.02 0.40
-4.0: 1.02 0.42 0.03 0.02 0.32
-3.8: 0.81 0.35 0.03 0.02 0.24
-3.6: 0.89 0.38 0.03 0.02 0.28
-3.4: 1.06 0.44 0.04 0.02 0.34
-3.2: 1.16 0.47 0.04 0.02 0.41
-3.0: 1.09 0.43 0.03 0.02 0.41
-2.8: 1.10 0.42 0.02 0.02 0.45
-2.6: 0.95 0.41 0.02 0.01 0.34
-2.4: 0.74 0.32 0.01 0.01 0.27
-2.2: 0.52 0.17 0.01 0.00 0.27
-2.0: 0.64 0.20 0.01 0.01 0.34
-1.8: 0.57 0.19 0.01 0.01 0.28
-1.6: 0.59 0.22 0.01 0.02 0.25
-1.4: 0.42 0.16 0.01 0.01 0.17
-1.2: 0.14 0.04 0.00 0.00 0.07
-1.0: 0.06 0.01 0.00 0.00 0.04
-0.8: 0.11 0.02 0.00 0.00 0.07
-0.6: 0.30 0.05 0.01 0.00 0.19
-0.4: 0.26 0.04 0.01 0.00 0.16
-0.2: 0.08 0.01 0.01 0.00 0.05
0.0: 0.02 0.00 0.00 0.00 0.01
0.8: 0.01 0.00 0.00 0.00 0.00
1.0: 0.20 0.02 0.08 0.01 0.02
1.2: 0.36 0.05 0.15 0.02 0.04
1.4: 0.33 0.04 0.14 0.03 0.03
1.6: 0.65 0.10 0.34 0.04 0.03
1.8: 0.72 0.13 0.37 0.04 0.04
2.0: 0.33 0.05 0.11 0.04 0.03
2.2: 0.42 0.06 0.12 0.11 0.02
2.4: 0.50 0.07 0.15 0.11 0.03
2.6: 0.49 0.08 0.16 0.09 0.03
2.8: 0.43 0.07 0.15 0.06 0.03
3.0: 0.48 0.09 0.18 0.06 0.03
3.2: 0.78 0.15 0.32 0.08 0.04
3.4: 0.68 0.14 0.26 0.09 0.03
3.6: 0.55 0.11 0.15 0.11 0.03
3.8: 0.47 0.10 0.11 0.12 0.02
4.0: 0.42 0.09 0.07 0.13 0.02
4.2: 0.40 0.09 0.07 0.12 0.02
4.4: 0.24 0.05 0.03 0.07 0.01
4.6: 0.34 0.07 0.02 0.17 0.01
4.8: 0.52 0.12 0.03 0.26 0.01
5.0: 0.42 0.10 0.03 0.19 0.01
5.2: 0.18 0.04 0.01 0.06 0.01
5.4: 0.05 0.01 0.00 0.01 0.00
5.6: 0.07 0.01 0.00 0.01 0.01
5.8: 0.10 0.01 0.00 0.01 0.01
6.0: 0.11 0.01 0.00 0.01 0.01
6.2: 0.15 0.02 0.00 0.02 0.01
6.4: 0.17 0.02 0.00 0.05 0.01
6.6: 0.19 0.02 0.00 0.06 0.01
6.8: 0.23 0.03 0.00 0.06 0.01
7.0: 0.20 0.02 0.00 0.05 0.01

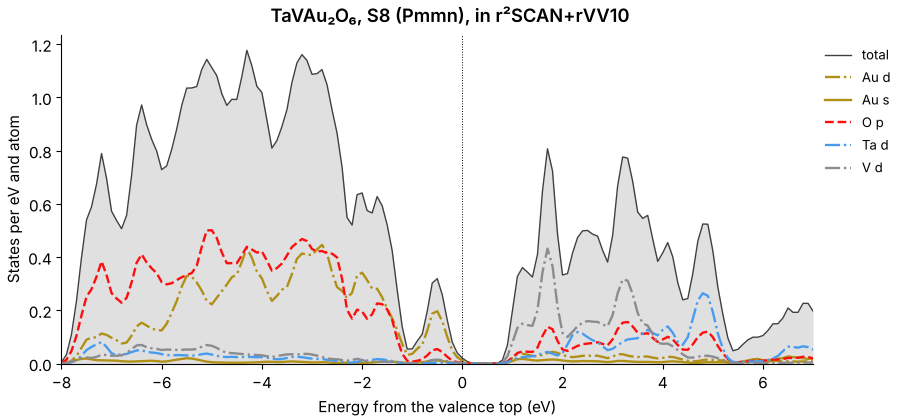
Density of states of S8, smeared by 0.1 eV. The gap on the k-mesh is 0.97 eV. The valence top has most weight on Au d, and the conduction bottom on V d. No bands along a path were calculated for this cell of 40 atoms.

S9, an ordered state, has 20 atoms in the cell that was calculated.
Its relaxation, from the learned potential's structure, with the volume in Å³/atom, the pressure in GPa, the largest force in eV/Å and the energy in meV/atom above the last step's:
13.085 +0.94 0.538 +1.69
13.176 +0.06 0.111 +0.02
13.182 +0.03 0.024 0.00
13.187 -0.06 0.008 0.00
Relaxed:
P21/m; a 5.231, b 5.790, c 8.947, α 90.0, β 103.2, γ 90.0
Ta 2e 0.336 0.750 0.875
V 2e 0.925 0.250 0.804
Au 2e 0.491 0.750 0.506
Au 2c 0.000 0.000 0.500
O 4f 0.927 0.497 0.255
O 2e 0.467 0.250 0.267
O 2e 0.399 0.750 0.274
O 2b 0.500 0.000 0.000
O 2e 0.042 0.750 0.007
Ta has 6 O at 1.82–2.14 Å; V has 4 O at 1.67–1.79 Å; Au has 2 O at 1.99–2.14 Å.
By those neighbours, the Ta polyhedra share corners with one another and form chains; no two V share an anion; no two Au share an anion. All the bonds between cations and anions together form a three-dimensional network.

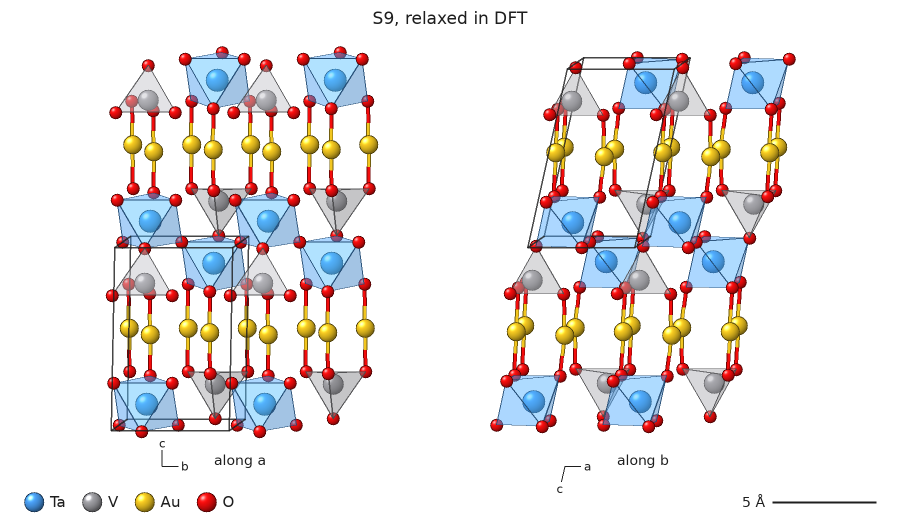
S9, relaxed in DFT, seen along a (left) and along b (right), with its conventional cell outlined. Polyhedra are drawn round Ta and V.

Volume 13.19 Å³/atom. Energy +8.3 meV/atom above DFT's lowest, where the learned potential had +7.5 above its own lowest of these.
On the final k-mesh, 5×4×3, the largest force is 0.016 eV/Å.
The gap is 0.86 eV, and the smallest direct one 1.14 eV.
The valence top lies at Y_2, and is, by the weights at the k-mesh's own edge, 66% Au d, 18% O p, 6% V d and 5% Au s. Its inverse masses along x, y and z are 1.64, 5.13 and 1.54 per electron mass.
The conduction bottom lies at A, and is, by the weights at the k-mesh's own edge, 31% V d, 23% Ta d, 18% Au d, 12% O p and 8% Au s. Its inverse masses along x, y and z are -0.44, 0.17 and 1.64 per electron mass.
The relaxation and the bands in r²SCAN+rVV10 took 1547 s on 16 CPU cores (AMD EPYC).
In our DFT code, on that code's own k-mesh, r²SCAN without rVV10 gives a gap of 1.06 eV and the hybrid with 12.5% exact exchange 1.77 eV. That share is 1/ε∞, with ε∞ = 8.01 from r²SCAN's linear response for F2-1, since this one's own ε∞ wasn't calculated. Adding the shift gives 1.57 eV.
The bands nearest the valence top, in eV from it:
Γ: -1.94 -1.89 -1.89 -1.73 -1.47 -0.58 -0.48 -0.34 1.35 1.51 1.60 1.75 1.78 2.15 2.19 2.25
Z: -2.58 -2.58 -1.86 -1.86 -1.69 -1.69 -0.52 -0.52 1.56 1.56 1.73 1.73 2.17 2.17 2.51 2.51
D: -2.67 -2.67 -2.00 -2.00 -1.75 -1.75 -0.61 -0.61 1.07 1.07 1.80 1.80 2.21 2.21 2.48 2.48
B: -2.25 -2.06 -1.90 -1.89 -1.31 -0.68 -0.54 -0.42 1.21 1.32 1.55 1.56 1.85 1.95 2.39 2.66
A: -2.16 -1.97 -1.84 -1.80 -1.73 -1.38 -0.61 -0.23 0.94 1.10 1.56 1.60 1.72 1.73 2.22 2.77
E: -2.09 -2.09 -1.98 -1.98 -1.83 -1.83 -1.65 -1.65 0.95 0.95 1.41 1.41 2.05 2.05 2.36 2.36
C_2: -2.08 -2.08 -1.88 -1.88 -1.72 -1.72 -1.64 -1.64 1.22 1.22 1.70 1.70 1.80 1.80 2.48 2.48
Y_2: -2.13 -1.86 -1.80 -1.75 -1.59 -1.58 -0.37 0.08 1.22 1.38 1.67 1.73 1.86 1.89 2.09 2.26
0.5 of the way from Γ to Z: -2.36 -1.94 -1.81 -1.75 -1.69 -1.54 -0.47 -0.47 1.52 1.52 1.68 1.68 1.93 2.20 2.29 2.57
0.5 of the way from Z to D: -2.55 -2.55 -1.94 -1.94 -1.72 -1.72 -0.57 -0.57 1.28 1.28 1.78 1.78 2.20 2.20 2.48 2.48
0.5 of the way from D to B: -2.39 -2.38 -1.93 -1.83 -1.71 -1.50 -0.57 -0.49 1.14 1.18 1.60 1.73 2.06 2.11 2.41 2.84
0.5 of the way from B to Γ: -2.04 -2.02 -1.89 -1.83 -1.37 -0.64 -0.47 -0.43 1.27 1.44 1.58 1.64 1.72 2.08 2.33 2.59
0.5 of the way from Γ to A: -2.19 -2.12 -1.88 -1.80 -1.72 -1.42 -0.61 -0.33 1.01 1.39 1.55 1.61 1.69 2.16 2.35 2.50
0.5 of the way from A to E: -2.28 -2.19 -2.10 -1.96 -1.81 -1.55 -1.26 -0.95 0.98 0.99 1.30 1.51 1.69 2.20 2.25 2.48
0.5 of the way from E to Z: -2.55 -2.55 -2.02 -2.02 -1.70 -1.70 -0.79 -0.79 1.27 1.27 1.58 1.58 2.20 2.20 2.42 2.42
0.5 of the way from Z to C_2: -2.45 -2.45 -1.92 -1.92 -1.70 -1.70 -0.72 -0.72 1.43 1.43 1.69 1.69 1.96 1.96 2.53 2.53
0.5 of the way from C_2 to Y_2: -2.24 -2.19 -2.08 -1.84 -1.63 -1.62 -1.13 -0.90 1.24 1.24 1.60 1.72 1.83 1.99 2.23 2.54
0.5 of the way from Y_2 to Γ: -2.16 -2.08 -1.90 -1.81 -1.60 -1.47 -0.51 -0.20 1.11 1.40 1.62 1.73 1.74 2.14 2.33 2.52
The density of states per eV and atom, smeared by 0.1 eV, against the energy in eV from the valence top. An orbital's share counts only what lies in the atoms' spheres. Energies with no states are left out. Columns: total, O p, V d, Ta d, Au d.
-8.0: 0.01 0.01 0.00 0.00 0.00
-7.8: 0.14 0.06 0.01 0.01 0.01
-7.6: 0.42 0.19 0.02 0.03 0.06
-7.4: 0.80 0.38 0.03 0.09 0.13
-7.2: 0.57 0.27 0.02 0.06 0.09
-7.0: 0.62 0.30 0.03 0.05 0.08
-6.8: 0.50 0.23 0.03 0.03 0.07
-6.6: 0.73 0.30 0.06 0.04 0.13
-6.4: 1.04 0.44 0.09 0.05 0.16
-6.2: 0.86 0.37 0.07 0.04 0.13
-6.0: 0.65 0.27 0.04 0.03 0.11
-5.8: 0.92 0.35 0.05 0.04 0.22
-5.6: 1.02 0.34 0.05 0.03 0.31
-5.4: 1.00 0.34 0.05 0.03 0.31
-5.2: 1.07 0.42 0.06 0.03 0.27
-5.0: 1.07 0.47 0.07 0.03 0.23
-4.8: 1.03 0.42 0.06 0.03 0.27
-4.6: 0.95 0.39 0.04 0.02 0.28
-4.4: 1.12 0.43 0.03 0.02 0.39
-4.2: 1.15 0.44 0.03 0.02 0.42
-4.0: 0.98 0.39 0.03 0.02 0.32
-3.8: 0.79 0.35 0.02 0.02 0.22
-3.6: 0.83 0.34 0.03 0.02 0.27
-3.4: 1.18 0.50 0.04 0.02 0.38
-3.2: 1.23 0.51 0.04 0.02 0.43
-3.0: 1.19 0.48 0.04 0.02 0.45
-2.8: 1.06 0.40 0.02 0.01 0.45
-2.6: 0.82 0.35 0.01 0.01 0.30
-2.4: 0.56 0.19 0.01 0.01 0.26
-2.2: 0.46 0.13 0.01 0.01 0.25
-2.0: 0.74 0.24 0.01 0.02 0.37
-1.8: 0.82 0.31 0.01 0.01 0.36
-1.6: 0.47 0.18 0.01 0.01 0.19
-1.4: 0.29 0.10 0.01 0.00 0.13
-1.2: 0.09 0.02 0.00 0.00 0.05
-1.0: 0.07 0.01 0.00 0.00 0.04
-0.8: 0.13 0.02 0.00 0.00 0.08
-0.6: 0.34 0.06 0.01 0.00 0.21
-0.4: 0.21 0.04 0.01 0.00 0.13
-0.2: 0.06 0.01 0.00 0.00 0.03
0.0: 0.02 0.00 0.00 0.00 0.01
0.8: 0.01 0.00 0.00 0.00 0.00
1.0: 0.22 0.03 0.09 0.02 0.02
1.2: 0.49 0.07 0.21 0.03 0.05
1.4: 0.43 0.06 0.21 0.02 0.03
1.6: 0.67 0.11 0.37 0.03 0.03
1.8: 0.49 0.08 0.23 0.04 0.04
2.0: 0.35 0.05 0.11 0.06 0.03
2.2: 0.53 0.07 0.16 0.12 0.03
2.4: 0.43 0.06 0.14 0.09 0.02
2.6: 0.47 0.08 0.16 0.08 0.03
2.8: 0.50 0.09 0.18 0.08 0.03
3.0: 0.54 0.10 0.21 0.06 0.03
3.2: 0.82 0.17 0.35 0.08 0.03
3.4: 0.51 0.11 0.18 0.07 0.02
3.6: 0.55 0.11 0.13 0.15 0.02
3.8: 0.43 0.09 0.09 0.11 0.02
4.0: 0.46 0.10 0.08 0.13 0.03
4.2: 0.39 0.09 0.07 0.11 0.02
4.4: 0.21 0.04 0.03 0.07 0.01
4.6: 0.39 0.08 0.02 0.21 0.01
4.8: 0.55 0.12 0.03 0.28 0.01
5.0: 0.36 0.08 0.02 0.16 0.01
5.2: 0.11 0.02 0.01 0.03 0.01
5.4: 0.06 0.01 0.00 0.00 0.01
5.6: 0.07 0.01 0.00 0.01 0.01
5.8: 0.10 0.01 0.00 0.01 0.01
6.0: 0.10 0.01 0.00 0.01 0.01
6.2: 0.14 0.01 0.00 0.02 0.01
6.4: 0.20 0.02 0.00 0.06 0.01
6.6: 0.24 0.03 0.00 0.09 0.01
6.8: 0.23 0.03 0.00 0.06 0.01
7.0: 0.30 0.03 0.01 0.09 0.01
7.2: 0.25 0.03 0.00 0.06 0.01

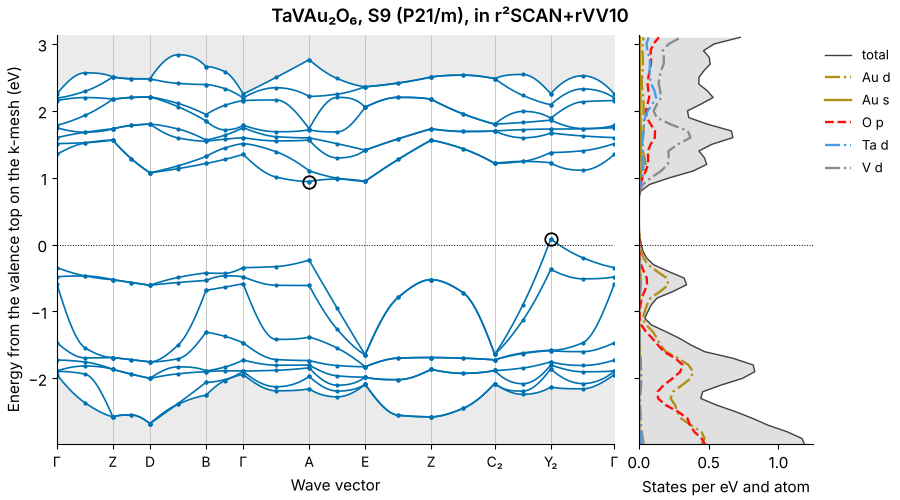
Bands and density of states of S9, in its cell of 20 atoms. The gap is 0.86 eV and indirect. The valence top lies at Y₂ with most weight on Au d, and the conduction bottom at A with most on V d. Dots are calculated levels and lines join them in order of energy; only 16 bands round the valence top were kept, and any others lie in the grey areas. Rings mark the band edges.
